# The electronic structure of K2Ca2Ge3F18, state by state

The nominal charges in K2Ca2Ge3F18 are K +1, Ca +2, Ge +4 and F -1. A search with a learned interatomic potential found its low states, of which a few were chosen to stand for the rest. The states were relaxed in DFT (VASP 6.6.1, r²SCAN+rVV10, PAW, a cutoff of 600 eV, no spin-orbit coupling and no U), keeping their symmetry. They were picked by the potential's energies, as the lowest states of the close polymorphs and of some unlike ones, with samples of the orderings, so some low states are left out. The relaxations used a coarser k-mesh than the final energies and bands. A structure is given by its space group, its conventional cell in Å and degrees, and one atom of each site, with its Wyckoff position and fractional coordinates. Wave vectors and meshes refer to the primitive cell that was calculated, which isn't always the one printed. An atom's neighbours are those within 1.2 times the distance of its nearest, with each distance scaled by the two atoms' covalent radii, and any within the sum of those radii.

F1-1, one ordering of polymorph F3-1, has 50 atoms in the cell that was calculated.
Its relaxation, from the learned potential's structure, with the volume in Å³/atom, the pressure in GPa, the largest force in eV/Å and the energy in meV/atom above the last step's:
13.876 -0.04 0.025 +0.02
13.601 +0.82 0.027 +0.71
13.865 +0.04 0.010 0.00
Relaxed:
P21/c; a 4.832, b 9.209, c 15.915, α 90.0, β 101.8, γ 90.0
K 4e 0.434 0.311 0.071
Ca 4e 0.490 0.848 0.155
Ge 4e 0.099 0.061 0.309
Ge 2a 0.000 0.000 0.000
F 4e 0.221 0.452 0.602
F 4e 0.239 0.302 0.747
F 4e 0.176 0.515 0.281
F 4e 0.004 0.070 0.621
F 4e 0.615 0.883 0.602
F 4e 0.119 0.699 0.158
F 4e 0.667 0.073 0.723
F 4e 0.255 0.414 0.447
F 4e 0.812 0.330 0.494
K has 8 F at 2.61–2.97 Å; Ca has 8 F at 2.26–2.53 Å; Ge has 6 F at 1.78–1.85 Å.
By those neighbours, the K polyhedra share corners and edges with one another and form chains; no two Ca share an anion; no two Ge share an anion. All the bonds between cations and anions together form a three-dimensional network.

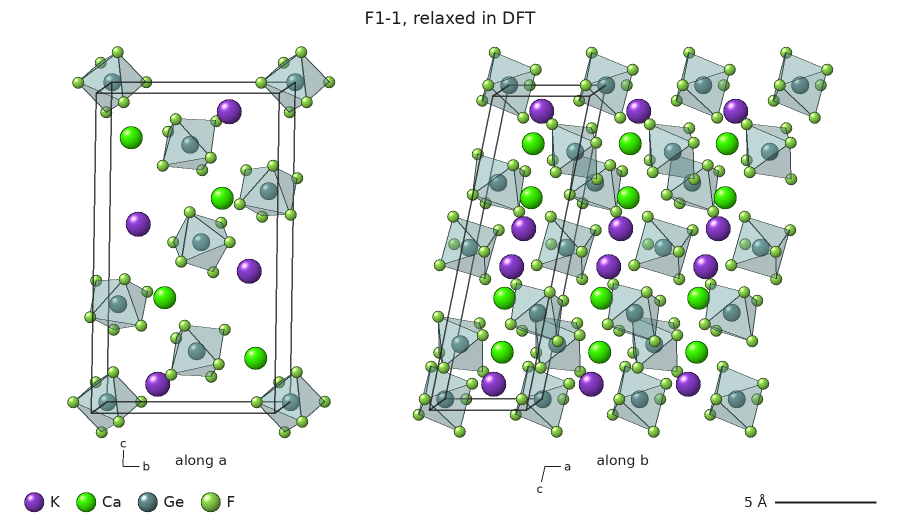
F1-1, relaxed in DFT, seen along a (left) and along b (right), with its conventional cell outlined. Polyhedra are drawn round Ge, and the bonds of K and Ca are left out.

Volume 13.86 Å³/atom. Energy 0.0 meV/atom above DFT's lowest, where the learned potential had 0.0 above its own lowest of these.
On the final k-mesh, 5×3×2, the largest force is 0.008 eV/Å.
The gap is 7.06 eV, and direct.
The valence top lies at k = (0.000, 0.000, 0.000) in the calculated cell's axes, and is 100% F p. Its inverse masses along x, y and z are 0.18, 0.12 and 0.04 per electron mass.
The conduction bottom lies at k = (0.000, 0.000, 0.000) in the calculated cell's axes, and is 39% Ge s, 20% F p, 17% F s, 13% K s and 9% Ca s. Its inverse masses along x, y and z are 1.55, 1.49 and 1.50 per electron mass.
The relaxation and the bands in r²SCAN+rVV10 took 3547 s on 16 CPU cores (AMD EPYC), not counting earlier runs of it.
In our DFT code, on that code's own k-mesh, r²SCAN without rVV10 gives a gap of 7.14 eV and the hybrid with 49.8% exact exchange 12.88 eV. That share is 1/ε∞, with ε∞ = 2.01 from r²SCAN's linear response for this state. Adding the shift gives 12.80 eV.
The density of states per eV and atom, smeared by 0.1 eV, against the energy in eV from the valence top. An orbital's share counts only what lies in the atoms' spheres. Energies with no states are left out. Columns: total, F p, K d, Ca d, Ge s, Ge p.
-6.8: 0.07 0.03 0.00 0.00 0.02 0.00
-6.6: 0.31 0.15 0.00 0.00 0.10 0.00
-6.4: 0.44 0.21 0.00 0.00 0.13 0.00
-6.2: 0.37 0.18 0.00 0.00 0.12 0.00
-6.0: 0.01 0.00 0.00 0.00 0.00 0.00
-4.4: 0.01 0.01 0.00 0.00 0.00 0.00
-4.2: 0.22 0.15 0.00 0.00 0.00 0.03
-4.0: 0.57 0.39 0.00 0.00 0.00 0.08
-3.8: 0.93 0.63 0.00 0.01 0.00 0.12
-3.6: 1.00 0.68 0.00 0.00 0.00 0.13
-3.4: 0.80 0.55 0.00 0.00 0.00 0.11
-3.2: 0.09 0.06 0.00 0.00 0.00 0.01
-2.8: 0.08 0.06 0.00 0.00 0.00 0.00
-2.6: 0.52 0.37 0.00 0.00 0.00 0.00
-2.4: 0.62 0.45 0.00 0.00 0.00 0.00
-2.2: 0.97 0.71 0.00 0.00 0.00 0.00
-2.0: 0.94 0.70 0.00 0.00 0.00 0.00
-1.8: 0.99 0.76 0.00 0.01 0.00 0.00
-1.6: 1.28 1.01 0.00 0.01 0.00 0.00
-1.4: 1.51 1.21 0.00 0.01 0.00 0.00
-1.2: 1.57 1.27 0.00 0.01 0.00 0.00
-1.0: 1.60 1.31 0.00 0.00 0.00 0.00
-0.8: 1.86 1.54 0.00 0.00 0.00 0.00
-0.6: 1.76 1.48 0.00 0.00 0.00 0.00
-0.4: 1.20 1.02 0.00 0.00 0.00 0.00
-0.2: 1.32 1.13 0.00 0.00 0.00 0.00
0.0: 0.56 0.48 0.00 0.00 0.00 0.00
0.2: 0.02 0.02 0.00 0.00 0.00 0.00
7.2: 0.01 0.00 0.00 0.00 0.00 0.00
7.4: 0.04 0.01 0.00 0.00 0.01 0.00
7.6: 0.07 0.01 0.00 0.00 0.02 0.00
7.8: 0.08 0.02 0.00 0.00 0.02 0.00
8.0: 0.11 0.03 0.00 0.00 0.04 0.00
8.2: 0.30 0.09 0.00 0.01 0.12 0.00
8.4: 0.48 0.15 0.00 0.02 0.19 0.00
8.6: 0.11 0.04 0.00 0.01 0.05 0.00
9.8: 0.02 0.00 0.00 0.01 0.00 0.00
10.0: 0.46 0.03 0.00 0.27 0.00 0.00
10.2: 0.55 0.04 0.01 0.30 0.01 0.01
10.4: 0.35 0.02 0.01 0.17 0.00 0.01
10.6: 0.49 0.03 0.01 0.29 0.00 0.01
10.8: 0.73 0.04 0.02 0.43 0.01 0.01
11.0: 0.61 0.04 0.02 0.32 0.01 0.01
11.2: 0.48 0.03 0.02 0.23 0.01 0.01
11.4: 0.42 0.04 0.02 0.17 0.01 0.01
11.6: 0.54 0.04 0.03 0.26 0.01 0.02
11.8: 0.59 0.05 0.04 0.28 0.01 0.01
12.0: 0.33 0.03 0.05 0.08 0.01 0.01
12.2: 0.22 0.02 0.04 0.02 0.00 0.01
12.4: 0.41 0.04 0.09 0.02 0.01 0.02
12.6: 0.50 0.04 0.12 0.03 0.01 0.02
12.8: 0.59 0.05 0.17 0.03 0.01 0.03
13.0: 0.52 0.04 0.17 0.02 0.01 0.02
13.2: 0.53 0.04 0.19 0.02 0.01 0.03
13.4: 0.49 0.04 0.18 0.02 0.00 0.03
13.6: 0.44 0.04 0.16 0.02 0.00 0.03

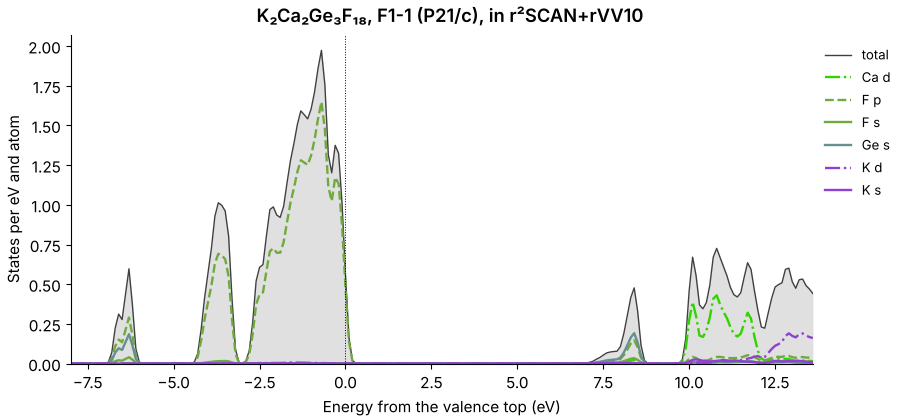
Density of states of F1-1, smeared by 0.1 eV. The gap on the k-mesh is 7.06 eV. The valence top has most weight on F p, and the conduction bottom on Ge s. No bands along a path were calculated for this cell of 50 atoms.

F1-SQS, a special quasirandom structure of polymorph F3-1, has 50 atoms in the cell that was calculated.
Relaxed:
P1; a 4.865, b 9.505, c 15.618, α 90.1, β 97.3, γ 94.6
K 0.892 0.715 0.109
K 0.089 0.814 0.628
K 0.842 0.897 0.349
K 0.214 0.220 0.709
Ca 0.362 0.101 0.965
Ca 0.014 0.363 0.478
Ca 0.257 0.624 0.855
Ca 0.827 0.313 0.209
Ge 0.639 0.514 0.663
Ge 0.364 0.025 0.171
Ge 0.723 0.932 0.839
Ge 0.356 0.502 0.312
Ge 0.897 0.421 0.972
Ge 0.585 0.085 0.502
F 0.794 0.151 0.418
F 0.579 0.114 0.260
F 0.406 0.039 0.592
F 0.863 0.979 0.744
F 0.792 0.437 0.079
F 0.667 0.433 0.365
F 0.445 0.508 0.756
F 0.025 0.409 0.870
F 0.251 0.557 0.412
F 0.987 0.813 0.872
F 0.549 0.155 0.104
F 0.331 0.427 0.601
F 0.156 0.333 0.330
F 0.433 0.422 0.212
F 0.935 0.608 0.730
F 0.531 0.682 0.630
F 0.623 0.907 0.161
F 0.186 0.899 0.232
F 0.932 0.074 0.899
F 0.453 0.055 0.824
F 0.178 0.959 0.068
F 0.574 0.888 0.940
F 0.034 0.546 0.248
F 0.826 0.513 0.570
F 0.857 0.190 0.571
F 0.401 0.242 0.485
F 0.783 0.934 0.514
F 0.343 0.988 0.424
F 0.172 0.562 0.000
F 0.683 0.563 0.934
F 0.108 0.284 0.013
F 0.606 0.299 0.937
F 0.105 0.147 0.177
F 0.754 0.349 0.698
F 0.528 0.666 0.292
F 0.486 0.796 0.786
K has 6 to 8 F at 2.50–3.02 Å (uncounted ones from 3.11); Ca has 7 or 8 F at 2.20–2.52 Å; Ge has 6 F at 1.76–1.87 Å.
By those neighbours, the K polyhedra share corners and edges with one another and form chains; the Ca polyhedra share corners with one another and form isolated groups; no two Ge share an anion. All the bonds between cations and anions together form a three-dimensional network.
Volume 14.28 Å³/atom. Energy +25.1 meV/atom above DFT's lowest, where the learned potential had +23.0 above its own lowest of these.
On the final k-mesh, 5×3×2, the largest force is 0.037 eV/Å.
The gap is 6.29 eV, and direct to within 0.005 eV.
The valence top lies at k = (0.000, 0.333, 0.000) in the calculated cell's axes, and is 100% F p. Its inverse masses along x, y and z are 0.07, 0.01 and 0.00 per electron mass.
The conduction bottom lies at k = (0.000, 0.000, 0.000) in the calculated cell's axes, and is 38% Ge s, 22% F p, 17% F s, 10% Ca s and 10% K s. Its inverse masses along x, y and z are 1.41, 1.39 and 0.95 per electron mass.
The relaxation and the bands in r²SCAN+rVV10 took 10499 s on 16 CPU cores (AMD EPYC).
In our DFT code, on that code's own k-mesh, r²SCAN without rVV10 gives a gap of 6.39 eV and the hybrid with 49.8% exact exchange 12.05 eV. That share is 1/ε∞, with ε∞ = 2.01 from r²SCAN's linear response for F1-1. Adding the shift gives 11.95 eV.

F2-1, one ordering of polymorph F2, has 50 atoms in the cell that was calculated.
Its relaxation, from the learned potential's structure, with the volume in Å³/atom, the pressure in GPa, the largest force in eV/Å and the energy in meV/atom above the last step's:
14.026 +1.75 0.509 +3.07
13.767 +2.50 0.514 +3.25
13.972 -0.17 0.059 +0.18
13.952 +0.12 0.060 +0.23
13.980 +0.01 0.012 0.00
Relaxed:
P21/c; a 4.908, b 9.636, c 15.140, α 90.0, β 102.5, γ 90.0
K 4e 0.001 0.812 0.071
Ca 4e 0.003 0.396 0.170
Ge 4e 0.499 0.578 0.309
Ge 2d 0.500 0.500 0.000
F 4e 0.716 0.921 0.599
F 4e 0.720 0.788 0.783
F 4e 0.730 0.098 0.302
F 4e 0.717 0.299 0.649
F 4e 0.712 0.947 0.920
F 4e 0.731 0.563 0.676
F 4e 0.295 0.552 0.735
F 4e 0.686 0.901 0.430
F 4e 0.244 0.864 0.488
K has 7 F at 2.56–2.92 Å; Ca has 8 F at 2.25–2.45 Å; Ge has 6 F at 1.79–1.83 Å.
By those neighbours, the K polyhedra share edges with one another and form isolated groups; no two Ca share an anion; no two Ge share an anion. All the bonds between cations and anions together form a three-dimensional network.

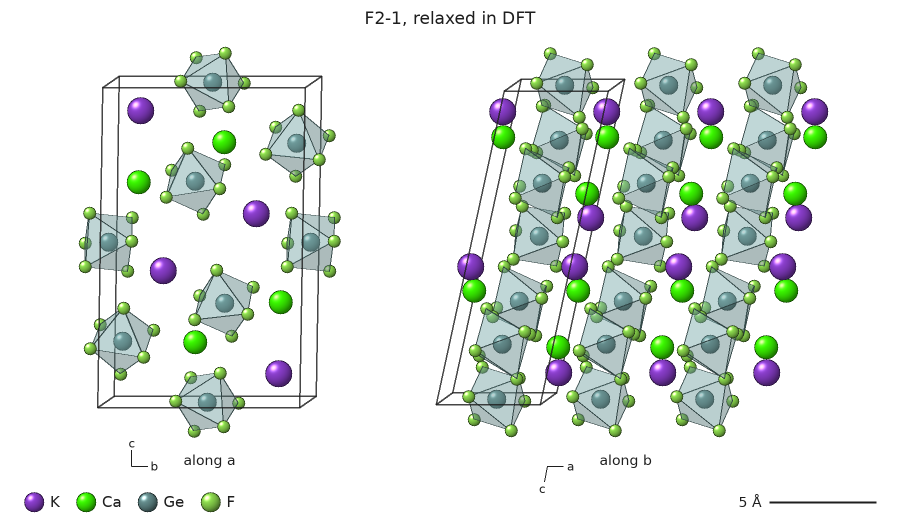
F2-1, relaxed in DFT, seen along a (left) and along b (right), with its conventional cell outlined. Polyhedra are drawn round Ge, and the bonds of K and Ca are left out.

Volume 13.98 Å³/atom. Energy +11.4 meV/atom above DFT's lowest, where the learned potential had +10.1 above its own lowest of these.
On the final k-mesh, 5×3×2, the largest force is 0.013 eV/Å.
The gap is 7.01 eV, and direct.
The valence top lies at k = (0.000, 0.000, 0.000) in the calculated cell's axes, and is 100% F p. Its inverse masses along x, y and z are 0.27, 0.07 and 0.04 per electron mass.
The conduction bottom lies at k = (0.000, 0.000, 0.000) in the calculated cell's axes, and is 38% Ge s, 20% F p, 17% F s, 15% K s and 10% Ca s. Its inverse masses along x, y and z are 1.56, 1.45 and 1.52 per electron mass.
The relaxation and the bands in r²SCAN+rVV10 took 5512 s on 16 CPU cores (Intel(R) Xeon(R) Processor @ 2.80GHz).
In our DFT code, on that code's own k-mesh, r²SCAN without rVV10 gives a gap of 7.10 eV and the hybrid with 49.8% exact exchange 12.81 eV. That share is 1/ε∞, with ε∞ = 2.01 from r²SCAN's linear response for F1-1, since this one's own ε∞ wasn't calculated. Adding the shift gives 12.72 eV.
The density of states per eV and atom, smeared by 0.1 eV, against the energy in eV from the valence top. An orbital's share counts only what lies in the atoms' spheres. Energies with no states are left out. Columns: total, F p, K d, Ca d, Ge s, Ge p.
-6.8: 0.04 0.02 0.00 0.00 0.01 0.00
-6.6: 0.32 0.15 0.00 0.00 0.10 0.00
-6.4: 0.58 0.28 0.00 0.00 0.18 0.00
-6.2: 0.26 0.12 0.00 0.00 0.08 0.00
-4.2: 0.08 0.06 0.00 0.00 0.00 0.01
-4.0: 0.77 0.52 0.00 0.00 0.00 0.10
-3.8: 1.05 0.71 0.00 0.01 0.00 0.14
-3.6: 1.09 0.75 0.00 0.00 0.00 0.15
-3.4: 0.58 0.40 0.00 0.00 0.00 0.08
-3.2: 0.02 0.01 0.00 0.00 0.00 0.00
-2.8: 0.08 0.06 0.00 0.00 0.00 0.00
-2.6: 0.57 0.40 0.00 0.00 0.00 0.00
-2.4: 0.75 0.54 0.00 0.00 0.00 0.00
-2.2: 0.98 0.71 0.00 0.00 0.00 0.00
-2.0: 0.82 0.61 0.00 0.00 0.00 0.00
-1.8: 1.10 0.85 0.00 0.01 0.00 0.00
-1.6: 1.30 1.02 0.00 0.01 0.00 0.00
-1.4: 1.43 1.15 0.00 0.01 0.00 0.00
-1.2: 1.52 1.23 0.00 0.01 0.00 0.00
-1.0: 1.71 1.40 0.00 0.00 0.00 0.00
-0.8: 1.83 1.52 0.00 0.00 0.00 0.00
-0.6: 1.46 1.23 0.00 0.00 0.00 0.00
-0.4: 1.49 1.27 0.00 0.00 0.00 0.00
-0.2: 1.21 1.04 0.00 0.00 0.00 0.00
0.0: 0.54 0.46 0.00 0.00 0.00 0.00
0.2: 0.02 0.02 0.00 0.00 0.00 0.00
7.0: 0.01 0.00 0.00 0.00 0.00 0.00
7.2: 0.02 0.00 0.00 0.00 0.01 0.00
7.4: 0.05 0.01 0.00 0.00 0.01 0.00
7.6: 0.07 0.01 0.00 0.00 0.02 0.00
7.8: 0.07 0.02 0.00 0.00 0.02 0.00
8.0: 0.13 0.04 0.00 0.00 0.05 0.00
8.2: 0.29 0.08 0.00 0.01 0.11 0.00
8.4: 0.41 0.13 0.00 0.02 0.17 0.00
8.6: 0.14 0.05 0.00 0.01 0.06 0.00
8.8: 0.01 0.00 0.00 0.00 0.00 0.00
9.6: 0.11 0.01 0.00 0.06 0.00 0.00
9.8: 0.98 0.05 0.01 0.62 0.00 0.00
10.0: 0.62 0.04 0.01 0.37 0.01 0.00
10.2: 0.15 0.02 0.01 0.03 0.01 0.00
10.4: 0.17 0.02 0.01 0.03 0.01 0.00
10.6: 0.26 0.02 0.01 0.08 0.01 0.01
10.8: 0.48 0.02 0.01 0.28 0.00 0.01
11.0: 0.57 0.03 0.02 0.30 0.01 0.02
11.2: 0.62 0.04 0.02 0.34 0.01 0.02
11.4: 0.64 0.04 0.03 0.35 0.01 0.02
11.6: 0.47 0.04 0.04 0.18 0.01 0.01
11.8: 0.43 0.04 0.06 0.11 0.01 0.01
12.0: 0.36 0.03 0.06 0.05 0.01 0.01
12.2: 0.48 0.05 0.09 0.05 0.01 0.02
12.4: 0.43 0.04 0.08 0.04 0.01 0.02
12.6: 0.42 0.04 0.09 0.03 0.01 0.02
12.8: 0.36 0.03 0.10 0.02 0.01 0.02
13.0: 0.42 0.03 0.12 0.02 0.00 0.02
13.2: 0.44 0.03 0.14 0.02 0.00 0.03
13.4: 0.44 0.03 0.16 0.02 0.00 0.03

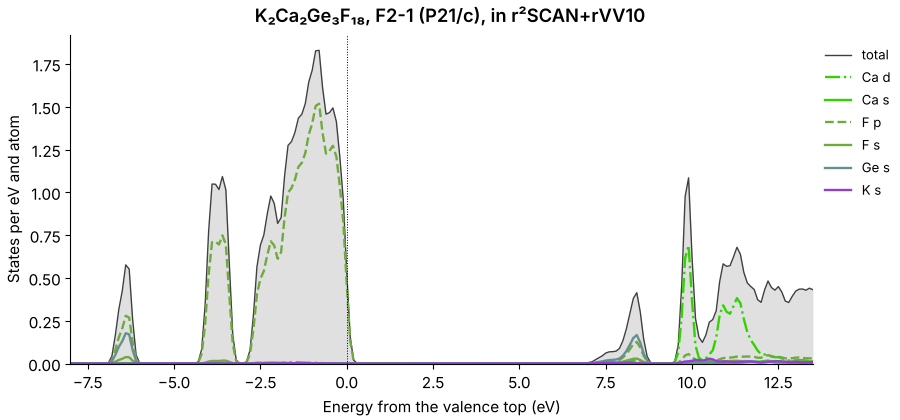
Density of states of F2-1, smeared by 0.1 eV. The gap on the k-mesh is 7.01 eV. The valence top has most weight on F p, and the conduction bottom on Ge s. No bands along a path were calculated for this cell of 50 atoms.

F3-1, an ordered state, has 50 atoms in the cell that was calculated.
Its relaxation, from the learned potential's structure, with the volume in Å³/atom, the pressure in GPa, the largest force in eV/Å and the energy in meV/atom above the last step's:
13.925 +1.67 0.543 +3.17
13.648 +2.78 0.552 +3.52
13.837 -0.08 0.055 +0.28
13.856 -0.11 0.080 +0.40
13.865 +0.06 0.022 0.00
Relaxed:
Pc; a 4.833, b 9.216, c 15.899, α 90.0, β 101.8, γ 90.0
K 2a 0.433 0.061 0.161
K 2a 0.565 0.560 0.518
Ca 2a 0.490 0.598 0.245
Ca 2a 0.509 0.098 0.435
Ge 2a 0.999 0.250 0.590
Ge 2a 0.097 0.811 0.398
Ge 2a 0.901 0.311 0.281
F 2a 0.174 0.736 0.871
F 2a 0.189 0.582 0.095
F 2a 0.618 0.632 0.691
F 2a 0.381 0.868 0.488
F 2a 0.778 0.297 0.488
F 2a 0.237 0.051 0.837
F 2a 0.221 0.798 0.192
F 2a 0.747 0.337 0.643
F 2a 0.334 0.321 0.866
F 2a 0.995 0.320 0.968
F 2a 0.252 0.162 0.537
F 2a 0.809 0.081 0.585
F 2a 0.824 0.765 0.309
F 2a 0.123 0.552 0.749
F 2a 0.762 0.552 0.842
F 2a 0.004 0.820 0.711
F 2a 0.664 0.821 0.813
F 2a 0.876 0.051 0.931
K has 8 F at 2.61–2.98 Å; Ca has 8 F at 2.26–2.53 Å; Ge has 6 F at 1.78–1.84 Å.
By those neighbours, the K polyhedra share corners and edges with one another and form chains; no two Ca share an anion; no two Ge share an anion. All the bonds between cations and anions together form a three-dimensional network.

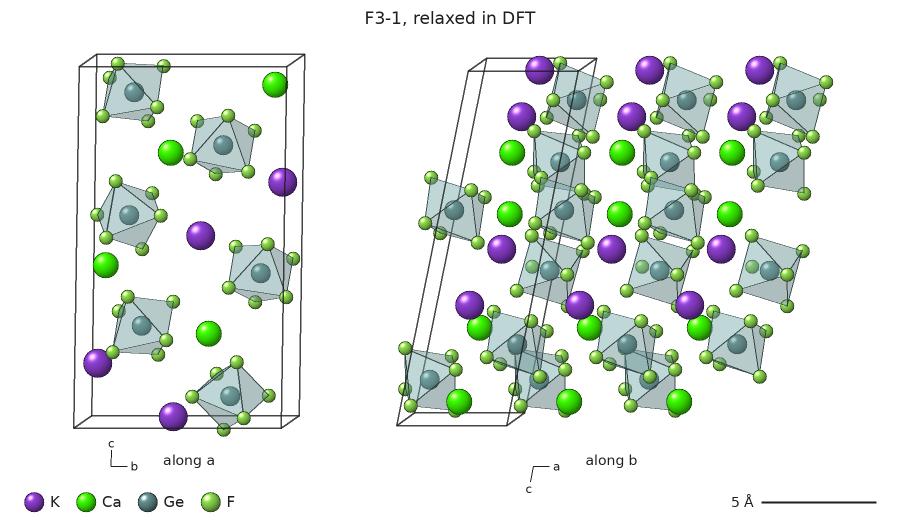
F3-1, relaxed in DFT, seen along a (left) and along b (right), with its conventional cell outlined. Polyhedra are drawn round Ge, and the bonds of K and Ca are left out.

Volume 13.87 Å³/atom. Energy 0.0 meV/atom above DFT's lowest, where the learned potential had 0.0 above its own lowest of these.
On the final k-mesh, 5×3×2, the largest force is 0.019 eV/Å.
The gap is 7.07 eV, and direct.
The valence top lies at k = (0.000, 0.000, 0.000) in the calculated cell's axes, and is 100% F p. Its inverse masses along x, y and z are 0.17, 0.12 and 0.04 per electron mass.
The conduction bottom lies at k = (0.000, 0.000, 0.000) in the calculated cell's axes, and is 39% Ge s, 20% F p, 17% F s, 13% K s and 9% Ca s. Its inverse masses along x, y and z are 1.54, 1.49 and 1.50 per electron mass.
The relaxation and the bands in r²SCAN+rVV10 took 4995 s on 16 CPU cores (Intel(R) Xeon(R) Processor).
In our DFT code, on that code's own k-mesh, r²SCAN without rVV10 gives a gap of 7.15 eV and the hybrid with 49.8% exact exchange 12.89 eV. That share is 1/ε∞, with ε∞ = 2.01 from r²SCAN's linear response for F1-1, since this one's own ε∞ wasn't calculated. Adding the shift gives 12.80 eV.
The bands nearest the valence top, in eV from it:
Γ: -0.26 -0.25 -0.19 -0.19 -0.07 -0.06 -0.01 0.00 7.07 7.81 7.83 8.45 8.48 8.60 9.99 10.00
Z: -0.26 -0.26 -0.23 -0.23 -0.04 -0.04 -0.04 -0.04 7.63 7.63 8.14 8.14 8.26 8.26 10.01 10.01
D: -0.26 -0.26 -0.23 -0.23 -0.04 -0.04 -0.03 -0.03 7.73 7.73 7.89 7.89 8.43 8.43 10.00 10.00
B: -0.25 -0.25 -0.18 -0.18 -0.07 -0.07 -0.01 -0.01 7.29 7.29 8.32 8.32 8.52 8.52 9.99 9.99
A: -0.28 -0.28 -0.22 -0.22 -0.10 -0.10 -0.07 -0.07 8.30 8.30 8.34 8.34 8.52 8.52 10.16 10.16
E: -0.26 -0.26 -0.23 -0.23 -0.09 -0.09 -0.08 -0.08 8.32 8.32 8.42 8.42 8.45 8.45 10.17 10.17
C_2: -0.26 -0.26 -0.24 -0.24 -0.09 -0.09 -0.08 -0.08 8.32 8.32 8.42 8.42 8.45 8.45 10.17 10.17
Y_2: -0.28 -0.26 -0.23 -0.22 -0.10 -0.10 -0.08 -0.07 8.29 8.30 8.32 8.38 8.52 8.53 10.15 10.17
0.2 of the way from Γ to Z: -0.26 -0.25 -0.20 -0.18 -0.07 -0.06 -0.01 0.00 7.09 7.83 7.85 8.40 8.47 8.59 9.99 10.00
0.4 of the way from Γ to Z: -0.26 -0.25 -0.21 -0.19 -0.06 -0.06 -0.01 -0.01 7.17 7.88 7.88 8.29 8.44 8.53 9.99 10.01
0.6 of the way from Γ to Z: -0.27 -0.25 -0.22 -0.20 -0.06 -0.05 -0.02 -0.02 7.29 7.90 7.96 8.15 8.38 8.45 10.00 10.01
0.8 of the way from Γ to Z: -0.27 -0.24 -0.24 -0.21 -0.05 -0.04 -0.03 -0.03 7.45 7.81 8.06 8.12 8.31 8.34 10.00 10.01
0.2 of the way from Z to D: -0.26 -0.26 -0.23 -0.23 -0.04 -0.04 -0.03 -0.03 7.64 7.64 8.10 8.11 8.29 8.29 10.01 10.01
0.4 of the way from Z to D: -0.26 -0.26 -0.23 -0.23 -0.04 -0.04 -0.03 -0.03 7.66 7.66 8.04 8.04 8.35 8.35 10.01 10.01
0.6 of the way from Z to D: -0.26 -0.26 -0.23 -0.23 -0.04 -0.04 -0.03 -0.03 7.68 7.68 7.97 7.97 8.39 8.39 10.01 10.01
0.8 of the way from Z to D: -0.26 -0.26 -0.23 -0.23 -0.04 -0.04 -0.03 -0.03 7.71 7.71 7.92 7.92 8.42 8.42 10.01 10.01
0.2 of the way from D to B: -0.26 -0.26 -0.22 -0.22 -0.05 -0.05 -0.03 -0.03 7.62 7.62 8.01 8.01 8.43 8.43 10.00 10.00
0.4 of the way from D to B: -0.26 -0.26 -0.21 -0.21 -0.05 -0.05 -0.02 -0.02 7.49 7.49 8.16 8.16 8.43 8.43 10.00 10.00
0.6 of the way from D to B: -0.26 -0.26 -0.20 -0.20 -0.06 -0.06 -0.01 -0.01 7.38 7.38 8.27 8.27 8.45 8.45 9.99 9.99
0.8 of the way from D to B: -0.26 -0.26 -0.19 -0.19 -0.06 -0.06 -0.01 -0.01 7.31 7.31 8.31 8.31 8.50 8.50 9.99 9.99
0.2 of the way from B to Γ: -0.26 -0.25 -0.19 -0.18 -0.07 -0.06 -0.01 0.00 7.21 7.38 8.24 8.38 8.50 8.55 9.99 9.99
0.4 of the way from B to Γ: -0.26 -0.25 -0.19 -0.19 -0.07 -0.06 -0.01 0.00 7.15 7.48 8.15 8.43 8.48 8.57 9.99 9.99
0.6 of the way from B to Γ: -0.26 -0.25 -0.19 -0.19 -0.07 -0.06 -0.01 0.00 7.10 7.59 8.05 8.46 8.46 8.59 9.99 10.00
0.8 of the way from B to Γ: -0.26 -0.25 -0.19 -0.19 -0.07 -0.06 -0.01 0.00 7.08 7.70 7.94 8.45 8.48 8.60 9.99 10.00
0.2 of the way from Γ to A: -0.25 -0.24 -0.19 -0.18 -0.08 -0.08 -0.02 -0.01 7.17 7.84 7.91 8.45 8.48 8.58 9.99 10.02
0.4 of the way from Γ to A: -0.23 -0.23 -0.19 -0.17 -0.12 -0.11 -0.04 -0.04 7.44 7.96 8.09 8.44 8.46 8.53 10.02 10.06
0.6 of the way from Γ to A: -0.23 -0.23 -0.18 -0.17 -0.14 -0.14 -0.07 -0.06 7.81 8.12 8.29 8.42 8.43 8.47 10.08 10.10
0.8 of the way from Γ to A: -0.26 -0.26 -0.21 -0.20 -0.11 -0.11 -0.07 -0.07 8.16 8.23 8.36 8.38 8.48 8.48 10.14 10.15
0.2 of the way from A to E: -0.28 -0.28 -0.22 -0.22 -0.10 -0.10 -0.07 -0.07 8.30 8.30 8.35 8.35 8.52 8.52 10.16 10.16
0.4 of the way from A to E: -0.28 -0.28 -0.22 -0.22 -0.10 -0.10 -0.07 -0.07 8.31 8.31 8.36 8.36 8.51 8.51 10.16 10.16
0.6 of the way from A to E: -0.27 -0.27 -0.23 -0.23 -0.09 -0.09 -0.08 -0.08 8.31 8.31 8.38 8.38 8.49 8.49 10.16 10.16
0.8 of the way from A to E: -0.27 -0.27 -0.23 -0.23 -0.09 -0.09 -0.08 -0.08 8.32 8.32 8.40 8.40 8.46 8.46 10.17 10.17
0.2 of the way from E to Z: -0.25 -0.25 -0.23 -0.23 -0.09 -0.09 -0.08 -0.08 8.26 8.26 8.38 8.38 8.44 8.44 10.15 10.15
0.4 of the way from E to Z: -0.22 -0.22 -0.21 -0.21 -0.10 -0.10 -0.09 -0.09 8.09 8.09 8.31 8.31 8.40 8.40 10.10 10.10
0.6 of the way from E to Z: -0.22 -0.22 -0.21 -0.21 -0.08 -0.08 -0.07 -0.07 7.87 7.87 8.23 8.23 8.34 8.34 10.05 10.05
0.8 of the way from E to Z: -0.25 -0.25 -0.23 -0.23 -0.05 -0.05 -0.04 -0.04 7.70 7.70 8.16 8.17 8.29 8.29 10.02 10.02
0.2 of the way from Z to C_2: -0.25 -0.25 -0.23 -0.23 -0.05 -0.05 -0.05 -0.05 7.70 7.70 8.15 8.15 8.30 8.30 10.02 10.02
0.4 of the way from Z to C_2: -0.22 -0.22 -0.21 -0.21 -0.07 -0.07 -0.07 -0.07 7.88 7.88 8.20 8.20 8.37 8.37 10.04 10.04
0.6 of the way from Z to C_2: -0.22 -0.22 -0.21 -0.21 -0.10 -0.10 -0.09 -0.09 8.10 8.10 8.28 8.28 8.42 8.42 10.10 10.10
0.8 of the way from Z to C_2: -0.25 -0.25 -0.23 -0.23 -0.09 -0.09 -0.09 -0.09 8.27 8.27 8.37 8.37 8.44 8.44 10.15 10.15
0.2 of the way from C_2 to Y_2: -0.27 -0.25 -0.25 -0.23 -0.09 -0.09 -0.08 -0.08 8.31 8.32 8.38 8.43 8.45 8.47 10.16 10.17
0.4 of the way from C_2 to Y_2: -0.27 -0.26 -0.24 -0.22 -0.10 -0.09 -0.08 -0.07 8.30 8.32 8.35 8.41 8.47 8.50 10.16 10.18
0.6 of the way from C_2 to Y_2: -0.27 -0.27 -0.24 -0.21 -0.10 -0.10 -0.08 -0.07 8.29 8.32 8.33 8.39 8.50 8.52 10.16 10.18
0.8 of the way from C_2 to Y_2: -0.28 -0.26 -0.23 -0.22 -0.10 -0.10 -0.08 -0.07 8.29 8.31 8.32 8.39 8.51 8.53 10.15 10.17
0.2 of the way from Y_2 to Γ: -0.26 -0.25 -0.21 -0.21 -0.12 -0.11 -0.08 -0.07 8.16 8.24 8.36 8.38 8.48 8.48 10.14 10.15
0.4 of the way from Y_2 to Γ: -0.23 -0.22 -0.17 -0.17 -0.14 -0.14 -0.07 -0.06 7.83 8.07 8.32 8.42 8.43 8.47 10.09 10.09
0.6 of the way from Y_2 to Γ: -0.23 -0.23 -0.18 -0.17 -0.12 -0.11 -0.04 -0.04 7.45 7.90 8.14 8.44 8.46 8.52 10.03 10.04
0.8 of the way from Y_2 to Γ: -0.25 -0.24 -0.19 -0.18 -0.08 -0.08 -0.02 -0.01 7.17 7.80 7.95 8.45 8.48 8.58 9.99 10.01
The density of states per eV and atom, smeared by 0.1 eV, against the energy in eV from the valence top. An orbital's share counts only what lies in the atoms' spheres. Energies with no states are left out. Columns: total, F p, K d, Ca d, Ge s, Ge p.
-6.8: 0.08 0.04 0.00 0.00 0.02 0.00
-6.6: 0.31 0.15 0.00 0.00 0.10 0.00
-6.4: 0.45 0.22 0.00 0.00 0.14 0.00
-6.2: 0.36 0.17 0.00 0.00 0.11 0.00
-6.0: 0.01 0.00 0.00 0.00 0.00 0.00
-4.4: 0.01 0.01 0.00 0.00 0.00 0.00
-4.2: 0.23 0.16 0.00 0.00 0.00 0.03
-4.0: 0.57 0.39 0.00 0.00 0.00 0.08
-3.8: 0.94 0.64 0.00 0.01 0.00 0.12
-3.6: 0.99 0.68 0.00 0.00 0.00 0.13
-3.4: 0.79 0.54 0.00 0.00 0.00 0.10
-3.2: 0.08 0.06 0.00 0.00 0.00 0.01
-2.8: 0.09 0.06 0.00 0.00 0.00 0.00
-2.6: 0.53 0.38 0.00 0.00 0.00 0.00
-2.4: 0.62 0.45 0.00 0.00 0.00 0.00
-2.2: 0.97 0.71 0.00 0.00 0.00 0.00
-2.0: 0.93 0.70 0.00 0.00 0.00 0.00
-1.8: 1.00 0.77 0.00 0.01 0.00 0.00
-1.6: 1.29 1.02 0.00 0.01 0.00 0.00
-1.4: 1.51 1.21 0.00 0.01 0.00 0.00
-1.2: 1.55 1.26 0.00 0.01 0.00 0.00
-1.0: 1.61 1.32 0.00 0.00 0.00 0.00
-0.8: 1.86 1.54 0.00 0.00 0.00 0.00
-0.6: 1.74 1.47 0.00 0.00 0.00 0.00
-0.4: 1.21 1.03 0.00 0.00 0.00 0.00
-0.2: 1.31 1.12 0.00 0.00 0.00 0.00
0.0: 0.54 0.47 0.00 0.00 0.00 0.00
0.2: 0.02 0.02 0.00 0.00 0.00 0.00
7.2: 0.01 0.00 0.00 0.00 0.00 0.00
7.4: 0.04 0.01 0.00 0.00 0.01 0.00
7.6: 0.07 0.01 0.00 0.00 0.02 0.00
7.8: 0.08 0.02 0.00 0.00 0.02 0.00
8.0: 0.10 0.03 0.00 0.00 0.04 0.00
8.2: 0.29 0.08 0.00 0.01 0.11 0.00
8.4: 0.48 0.15 0.00 0.02 0.19 0.00
8.6: 0.13 0.04 0.00 0.01 0.05 0.00
9.8: 0.02 0.00 0.00 0.01 0.00 0.00
10.0: 0.46 0.03 0.00 0.27 0.01 0.00
10.2: 0.56 0.04 0.01 0.30 0.01 0.01
10.4: 0.34 0.02 0.01 0.16 0.00 0.01
10.6: 0.49 0.03 0.01 0.29 0.00 0.01
10.8: 0.73 0.04 0.02 0.43 0.01 0.01
11.0: 0.61 0.04 0.02 0.32 0.01 0.01
11.2: 0.48 0.03 0.02 0.23 0.01 0.01
11.4: 0.42 0.04 0.02 0.17 0.01 0.01
11.6: 0.52 0.04 0.03 0.24 0.01 0.01
11.8: 0.62 0.05 0.04 0.30 0.01 0.01
12.0: 0.34 0.03 0.05 0.09 0.01 0.01
12.2: 0.22 0.02 0.04 0.02 0.00 0.01
12.4: 0.41 0.04 0.09 0.02 0.01 0.02
12.6: 0.49 0.04 0.12 0.03 0.01 0.02
12.8: 0.58 0.05 0.17 0.03 0.01 0.03
13.0: 0.52 0.04 0.18 0.02 0.01 0.02
13.2: 0.53 0.04 0.19 0.02 0.01 0.03
13.4: 0.50 0.04 0.18 0.02 0.00 0.03
13.6: 0.46 0.04 0.16 0.02 0.00 0.03
13.8: 0.43 0.04 0.14 0.01 0.00 0.03
14.0: 0.38 0.04 0.12 0.01 0.00 0.03

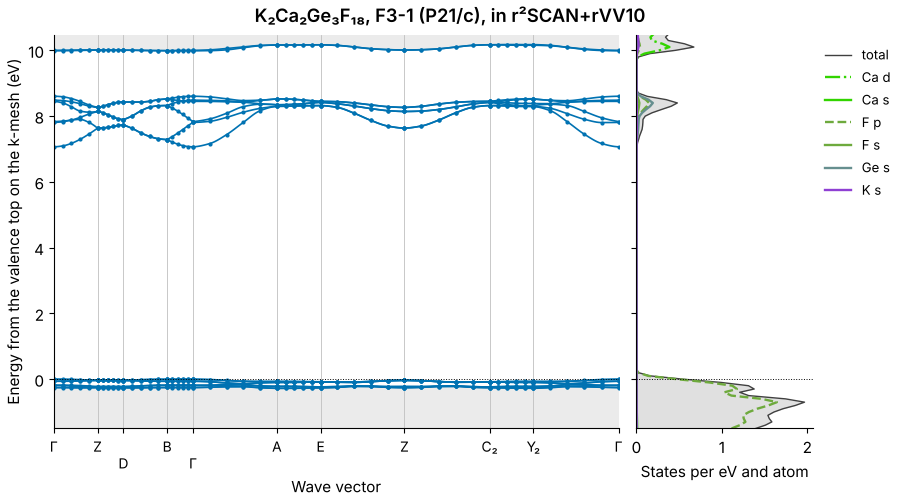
Bands and density of states of F3-1, in its cell of 50 atoms. The gap is 7.07 eV and direct. The valence top lies at Γ with most weight on F p, and the conduction bottom at Γ with most on Ge s. Dots are calculated levels and lines join them in order of energy; only 16 bands round the valence top were kept, and any others lie in the grey areas.

S137, an ordered state, has 50 atoms in the cell that was calculated.
Its relaxation, from the learned potential's structure, with the volume in Å³/atom, the pressure in GPa, the largest force in eV/Å and the energy in meV/atom above the last step's:
14.358 +1.49 0.576 +3.76
14.072 +2.26 0.564 +3.36
14.127 -0.26 0.107 +0.36
14.204 -0.23 0.095 +0.19
14.170 -0.03 0.027 0.00
Relaxed:
P1; a 9.514, b 9.755, c 9.805, α 108.6, β 109.0, γ 109.9
K 0.557 0.877 0.593
K 0.229 0.340 0.891
K 0.033 0.877 0.606
K 0.233 0.383 0.436
Ca 0.753 0.682 0.139
Ca 0.374 0.031 0.280
Ca 0.708 0.160 0.077
Ca 0.946 0.575 0.793
Ge 0.997 0.967 0.995
Ge 0.096 0.607 0.237
Ge 0.863 0.121 0.485
Ge 0.366 0.745 0.894
Ge 0.596 0.454 0.362
Ge 0.515 0.253 0.753
F 0.519 0.880 0.859
F 0.027 0.754 0.318
F 0.939 0.334 0.632
F 0.482 0.308 0.415
F 0.862 0.796 0.788
F 0.857 0.850 0.052
F 0.129 0.075 0.930
F 0.150 0.107 0.210
F 0.912 0.437 0.210
F 0.857 0.174 0.321
F 0.797 0.520 0.534
F 0.449 0.939 0.079
F 0.692 0.381 0.738
F 0.350 0.125 0.778
F 0.644 0.168 0.835
F 0.404 0.352 0.688
F 0.883 0.080 0.986
F 0.115 0.853 0.024
F 0.521 0.704 0.012
F 0.560 0.603 0.484
F 0.076 0.162 0.543
F 0.957 0.579 0.039
F 0.153 0.463 0.146
F 0.219 0.623 0.944
F 0.726 0.603 0.322
F 0.643 0.072 0.422
F 0.280 0.781 0.270
F 0.868 0.062 0.642
F 0.298 0.568 0.715
F 0.412 0.389 0.183
F 0.787 0.906 0.343
F 0.219 0.649 0.442
F 0.191 0.769 0.781
F 0.616 0.283 0.238
F 0.424 0.087 0.546
F 0.605 0.409 0.968
K has 7 to 10 F at 2.47–3.12 Å (uncounted ones from 3.03); Ca has 6 to 8 F at 2.18–2.68 Å (uncounted ones from 2.78); Ge has 6 F at 1.75–1.85 Å.
By those neighbours, the K polyhedra share corners, edges and faces with one another and form chains; the Ca polyhedra share corners with one another and form isolated groups; no two Ge share an anion. All the bonds between cations and anions together form a three-dimensional network.

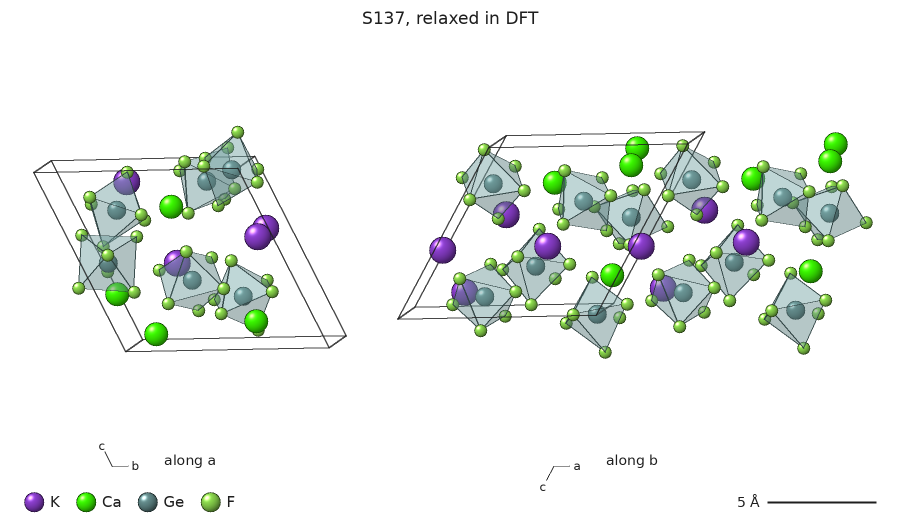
S137, relaxed in DFT, seen along a (left) and along b (right), with its conventional cell outlined. Polyhedra are drawn round Ge, and the bonds of K and Ca are left out.

Volume 14.17 Å³/atom. Energy +21.6 meV/atom above DFT's lowest, where the learned potential had +18.4 above its own lowest of these.
On the final k-mesh, 3×3×3, the largest force is 0.026 eV/Å.
The gap is 6.81 eV, and direct to within 0.005 eV.
The valence top lies at k = (0.000, 0.333, 0.000) in the calculated cell's axes, and is 100% F p. Its inverse masses along x, y and z are 0.07, 0.02 and 0.07 per electron mass.
The conduction bottom lies at k = (0.000, 0.000, 0.000) in the calculated cell's axes, and is 37% Ge s, 20% F p, 17% F s, 12% Ca s and 12% K s. Its inverse masses along x, y and z are 1.51, 1.48 and 1.47 per electron mass.
The relaxation and the bands in r²SCAN+rVV10 took 9130 s on 16 CPU cores (AMD EPYC).
In our DFT code, on that code's own k-mesh, r²SCAN without rVV10 gives a gap of 6.90 eV and the hybrid with 49.8% exact exchange 12.59 eV. That share is 1/ε∞, with ε∞ = 2.01 from r²SCAN's linear response for F1-1, since this one's own ε∞ wasn't calculated. Adding the shift gives 12.50 eV.
The density of states per eV and atom, smeared by 0.1 eV, against the energy in eV from the valence top. An orbital's share counts only what lies in the atoms' spheres. Energies with no states are left out. Columns: total, F p, K d, Ca d, Ge s, Ge p.
-7.0: 0.04 0.02 0.00 0.00 0.01 0.00
-6.8: 0.32 0.16 0.00 0.00 0.10 0.00
-6.6: 0.59 0.29 0.00 0.00 0.18 0.00
-6.4: 0.25 0.12 0.00 0.00 0.08 0.00
-4.4: 0.17 0.11 0.00 0.00 0.00 0.02
-4.2: 0.65 0.44 0.00 0.00 0.00 0.08
-4.0: 1.12 0.76 0.00 0.01 0.00 0.14
-3.8: 1.01 0.69 0.00 0.01 0.00 0.13
-3.6: 0.62 0.42 0.00 0.00 0.00 0.08
-3.4: 0.04 0.03 0.00 0.00 0.00 0.00
-3.0: 0.19 0.14 0.00 0.00 0.00 0.00
-2.8: 0.48 0.34 0.00 0.00 0.00 0.00
-2.6: 0.79 0.57 0.00 0.00 0.00 0.00
-2.4: 0.90 0.66 0.00 0.00 0.00 0.00
-2.2: 0.92 0.69 0.00 0.00 0.00 0.00
-2.0: 0.97 0.75 0.00 0.01 0.00 0.00
-1.8: 1.20 0.95 0.00 0.01 0.00 0.00
-1.6: 1.38 1.10 0.00 0.01 0.00 0.00
-1.4: 1.76 1.42 0.00 0.01 0.00 0.00
-1.2: 1.90 1.55 0.00 0.00 0.00 0.00
-1.0: 1.79 1.49 0.00 0.00 0.00 0.00
-0.8: 1.16 0.97 0.00 0.00 0.00 0.00
-0.6: 1.12 0.95 0.00 0.00 0.00 0.00
-0.4: 1.33 1.13 0.00 0.00 0.00 0.00
-0.2: 0.62 0.53 0.00 0.00 0.00 0.00
0.0: 0.29 0.25 0.00 0.00 0.00 0.00
0.2: 0.02 0.02 0.00 0.00 0.00 0.00
6.8: 0.01 0.00 0.00 0.00 0.00 0.00
7.0: 0.02 0.00 0.00 0.00 0.00 0.00
7.2: 0.07 0.01 0.00 0.00 0.02 0.00
7.4: 0.04 0.01 0.00 0.00 0.01 0.00
7.6: 0.10 0.02 0.00 0.00 0.03 0.00
7.8: 0.19 0.05 0.00 0.01 0.07 0.00
8.0: 0.31 0.09 0.00 0.02 0.12 0.00
8.2: 0.33 0.10 0.00 0.02 0.13 0.00
8.4: 0.13 0.04 0.00 0.01 0.05 0.00
9.0: 0.02 0.00 0.00 0.01 0.00 0.00
9.2: 0.34 0.02 0.00 0.20 0.00 0.00
9.4: 0.41 0.02 0.00 0.24 0.00 0.00
9.6: 0.50 0.03 0.00 0.30 0.01 0.00
9.8: 0.44 0.02 0.00 0.27 0.00 0.00
10.0: 0.28 0.01 0.00 0.18 0.00 0.00
10.2: 0.40 0.02 0.00 0.25 0.00 0.01
10.4: 0.29 0.02 0.00 0.13 0.01 0.01
10.6: 0.42 0.03 0.01 0.21 0.01 0.01
10.8: 0.53 0.04 0.01 0.27 0.01 0.01
11.0: 0.55 0.05 0.01 0.26 0.01 0.01
11.2: 0.44 0.04 0.01 0.19 0.01 0.01
11.4: 0.38 0.04 0.01 0.16 0.01 0.01
11.6: 0.34 0.03 0.03 0.09 0.01 0.01
11.8: 0.37 0.03 0.05 0.06 0.01 0.01
12.0: 0.32 0.03 0.05 0.03 0.01 0.01
12.2: 0.37 0.03 0.08 0.02 0.01 0.01
12.4: 0.42 0.03 0.10 0.02 0.01 0.02
12.6: 0.47 0.04 0.12 0.02 0.01 0.03
12.8: 0.49 0.04 0.13 0.02 0.01 0.03
13.0: 0.49 0.04 0.14 0.02 0.00 0.03
13.2: 0.52 0.04 0.17 0.02 0.00 0.04
13.4: 0.47 0.04 0.16 0.01 0.00 0.03

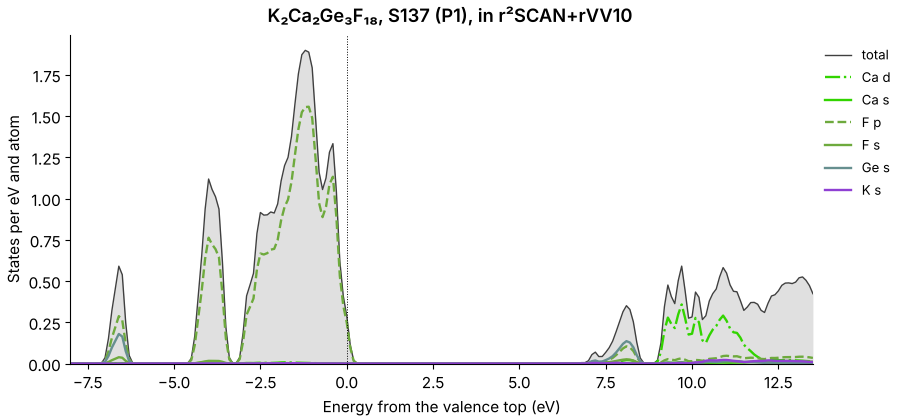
Density of states of S137, smeared by 0.1 eV. The gap on the k-mesh is 6.81 eV. The valence top has most weight on F p, and the conduction bottom on Ge s. No bands along a path were calculated for this cell of 50 atoms.

S14, an ordered state, has 50 atoms in the cell that was calculated.
Its relaxation, from the learned potential's structure, with the volume in Å³/atom, the pressure in GPa, the largest force in eV/Å and the energy in meV/atom above the last step's:
14.505 +1.77 0.635 +4.49
14.217 +2.58 0.632 +4.63
14.372 -0.08 0.051 +0.96
14.389 +0.03 0.077 +0.95
14.405 +0.03 0.047 +0.71
14.367 -0.31 0.120 +1.04
14.362 -0.16 0.021 +0.48
14.262 -0.24 0.094 +0.36
14.228 -0.19 0.075 +0.24
14.183 -0.08 0.074 +0.11
14.129 -0.03 0.110 +0.10
14.156 -0.06 0.030 +0.06
14.156 -0.07 0.030 +0.04
13.875 +0.42 0.034 +0.30
14.072 +0.01 0.009 0.00
13.970 +0.07 0.036 +0.02
14.022 -0.26 0.005 -0.02
13.980 +0.08 0.008 0.00
Relaxed:
Cc; a 10.839, b 16.410, c 9.537, α 90.0, β 124.5, γ 90.0
K 4a 0.057 0.745 0.786
K 4a 0.019 0.506 0.715
Ca 4a 0.101 0.917 0.506
Ca 4a 0.843 0.833 0.992
Ge 4a 0.822 0.942 0.621
Ge 4a 0.952 0.693 0.379
Ge 4a 0.223 0.875 0.250
F 4a 0.387 0.874 0.253
F 4a 0.564 0.872 0.058
F 4a 0.150 0.955 0.095
F 4a 0.350 0.738 0.703
F 4a 0.550 0.624 0.747
F 4a 0.352 0.643 0.261
F 4a 0.510 0.575 0.173
F 4a 0.840 0.608 0.239
F 4a 0.398 0.511 0.799
F 4a 0.058 0.782 0.509
F 4a 0.296 0.532 0.491
F 4a 0.825 0.706 0.437
F 4a 0.638 0.955 0.567
F 4a 0.616 0.697 0.580
F 4a 0.254 0.621 0.941
F 4a 0.799 0.704 0.906
F 4a 0.585 0.825 0.823
F 4a 0.285 0.947 0.420
K has 8 F at 2.53–2.93 Å; Ca has 7 F at 2.22–2.63 Å; Ge has 6 F at 1.76–1.86 Å.
By those neighbours, the K polyhedra share corners and faces with one another and form a three-dimensional network; the Ca polyhedra share corners with one another and form isolated groups; no two Ge share an anion. All the bonds between cations and anions together form a three-dimensional network.

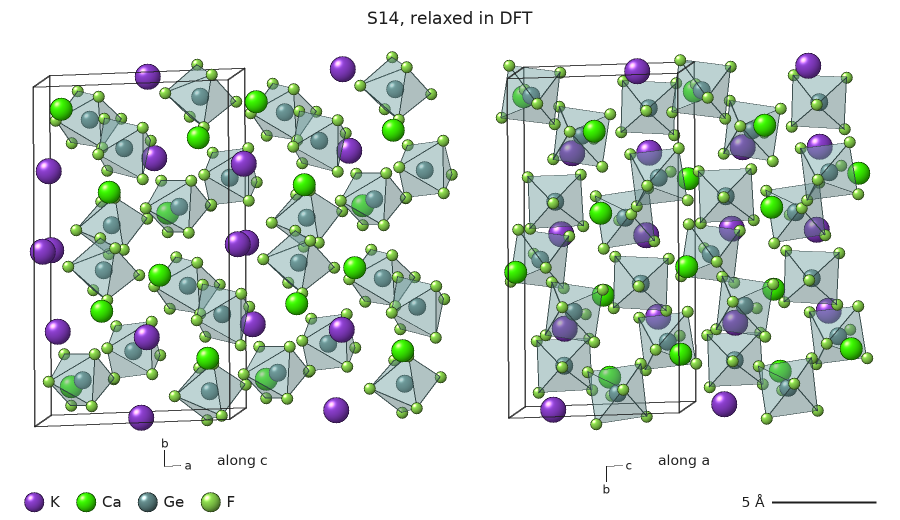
S14, relaxed in DFT, seen along c (left) and along a (right), with its conventional cell outlined. Polyhedra are drawn round Ge, and the bonds of K and Ca are left out.

Volume 13.98 Å³/atom. Energy +16.8 meV/atom above DFT's lowest, where the learned potential had +12.4 above its own lowest of these.
On the final k-mesh, 3×3×3, the largest force is 0.014 eV/Å.
The gap is 6.92 eV, and direct.
The valence top lies at k = (0.000, 0.000, 0.000) in the calculated cell's axes, and is 99% F p. Its inverse masses along x, y and z are 0.04, 0.13 and 0.03 per electron mass.
The conduction bottom lies at k = (0.000, 0.000, 0.000) in the calculated cell's axes, and is 38% Ge s, 21% F p, 17% F s, 12% K s and 11% Ca s. Its inverse masses along x, y and z are 1.41, 1.49 and 1.49 per electron mass.
The relaxation and the bands in r²SCAN+rVV10 took 21664 s on 16 CPU cores (AMD EPYC).
In our DFT code, on that code's own k-mesh, r²SCAN without rVV10 gives a gap of 7.01 eV and the hybrid with 49.8% exact exchange 12.71 eV. That share is 1/ε∞, with ε∞ = 2.01 from r²SCAN's linear response for F1-1, since this one's own ε∞ wasn't calculated. Adding the shift gives 12.62 eV.
The density of states per eV and atom, smeared by 0.1 eV, against the energy in eV from the valence top. An orbital's share counts only what lies in the atoms' spheres. Energies with no states are left out. Columns: total, F p, K d, Ca d, Ge s, Ge p, Ge d.
-7.0: 0.02 0.01 0.00 0.00 0.01 0.00 0.00
-6.8: 0.29 0.14 0.00 0.00 0.09 0.00 0.00
-6.6: 0.23 0.11 0.00 0.00 0.07 0.00 0.00
-6.4: 0.60 0.29 0.00 0.00 0.18 0.00 0.00
-6.2: 0.06 0.03 0.00 0.00 0.02 0.00 0.00
-4.4: 0.21 0.14 0.00 0.00 0.00 0.03 0.00
-4.2: 0.52 0.35 0.00 0.00 0.00 0.07 0.00
-4.0: 0.67 0.45 0.00 0.00 0.00 0.09 0.00
-3.8: 0.81 0.55 0.00 0.00 0.00 0.10 0.00
-3.6: 1.16 0.80 0.00 0.00 0.00 0.15 0.00
-3.4: 0.23 0.16 0.00 0.00 0.00 0.03 0.00
-3.2: 0.01 0.00 0.00 0.00 0.00 0.00 0.00
-3.0: 0.22 0.16 0.00 0.00 0.00 0.00 0.00
-2.8: 0.51 0.37 0.00 0.00 0.00 0.01 0.01
-2.6: 0.38 0.28 0.00 0.00 0.00 0.00 0.01
-2.4: 0.74 0.54 0.00 0.00 0.00 0.00 0.02
-2.2: 1.02 0.76 0.00 0.00 0.00 0.00 0.03
-2.0: 0.91 0.69 0.00 0.00 0.00 0.00 0.03
-1.8: 1.23 0.97 0.00 0.01 0.00 0.00 0.05
-1.6: 1.36 1.08 0.00 0.01 0.00 0.00 0.04
-1.4: 1.55 1.24 0.00 0.01 0.00 0.00 0.03
-1.2: 1.73 1.41 0.00 0.00 0.00 0.00 0.02
-1.0: 1.66 1.37 0.00 0.00 0.00 0.00 0.02
-0.8: 1.68 1.39 0.00 0.00 0.00 0.00 0.01
-0.6: 1.36 1.14 0.00 0.00 0.00 0.00 0.00
-0.4: 1.11 0.94 0.00 0.00 0.00 0.00 0.00
-0.2: 0.87 0.75 0.00 0.00 0.00 0.00 0.00
0.0: 0.47 0.40 0.00 0.00 0.00 0.00 0.00
0.2: 0.02 0.02 0.00 0.00 0.00 0.00 0.00
7.0: 0.01 0.00 0.00 0.00 0.00 0.00 0.00
7.2: 0.05 0.01 0.00 0.00 0.01 0.00 0.00
7.4: 0.04 0.01 0.00 0.00 0.01 0.00 0.00
7.6: 0.07 0.02 0.00 0.00 0.02 0.00 0.00
7.8: 0.15 0.04 0.00 0.00 0.05 0.00 0.00
8.0: 0.26 0.07 0.00 0.01 0.10 0.00 0.00
8.2: 0.46 0.14 0.00 0.03 0.18 0.00 0.00
8.4: 0.16 0.05 0.00 0.01 0.06 0.00 0.00
9.4: 0.07 0.00 0.00 0.04 0.00 0.00 0.00
9.6: 0.65 0.03 0.00 0.42 0.00 0.00 0.00
9.8: 0.77 0.04 0.00 0.52 0.00 0.00 0.00
10.0: 0.46 0.02 0.00 0.28 0.00 0.01 0.00
10.2: 0.42 0.02 0.00 0.27 0.00 0.01 0.00
10.4: 0.05 0.00 0.00 0.03 0.00 0.00 0.00
10.6: 0.26 0.02 0.00 0.10 0.01 0.01 0.00
10.8: 0.41 0.03 0.01 0.16 0.01 0.01 0.00
11.0: 0.40 0.03 0.01 0.18 0.01 0.01 0.00
11.2: 0.61 0.05 0.01 0.32 0.01 0.02 0.00
11.4: 0.55 0.05 0.01 0.25 0.02 0.02 0.00
11.6: 0.36 0.04 0.01 0.13 0.01 0.01 0.00
11.8: 0.27 0.03 0.02 0.08 0.01 0.01 0.00
12.0: 0.34 0.03 0.04 0.05 0.01 0.01 0.00
12.2: 0.36 0.03 0.06 0.03 0.01 0.01 0.00
12.4: 0.48 0.04 0.11 0.02 0.01 0.02 0.00
12.6: 0.49 0.04 0.13 0.02 0.01 0.02 0.00
12.8: 0.53 0.04 0.14 0.02 0.00 0.03 0.00
13.0: 0.51 0.04 0.14 0.02 0.00 0.03 0.00
13.2: 0.48 0.04 0.14 0.02 0.00 0.04 0.00
13.4: 0.44 0.04 0.14 0.01 0.00 0.03 0.00
13.6: 0.44 0.04 0.14 0.01 0.00 0.04 0.00
13.8: 0.44 0.04 0.14 0.01 0.00 0.04 0.00

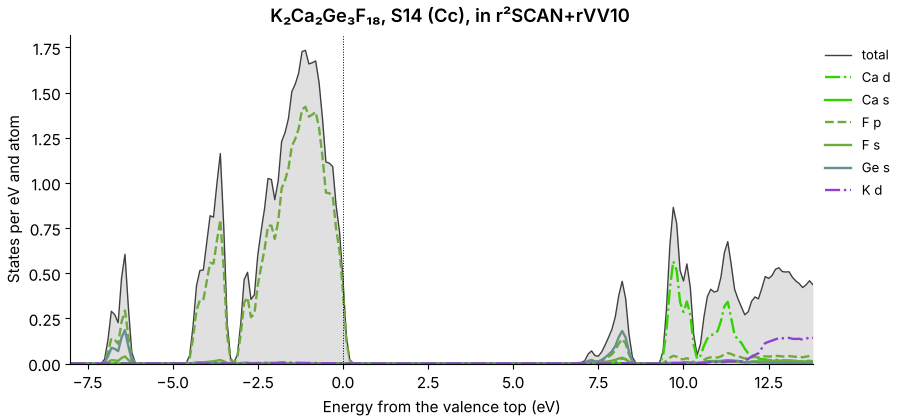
Density of states of S14, smeared by 0.1 eV. The gap on the k-mesh is 6.92 eV. The valence top has most weight on F p, and the conduction bottom on Ge s. No bands along a path were calculated for this cell of 50 atoms.

S147, an ordered state, has 50 atoms in the cell that was calculated.
Relaxed:
P1; a 9.523, b 9.629, c 9.741, α 107.8, β 109.0, γ 108.3
K 0.481 0.115 0.340
K 0.028 0.814 0.142
K 0.539 0.666 0.314
K 0.013 0.798 0.626
Ca 0.814 0.355 0.808
Ca 0.174 0.484 0.473
Ca 0.692 0.981 0.029
Ca 0.320 0.306 0.844
Ge 0.884 0.099 0.444
Ge 0.411 0.969 0.614
Ge 0.603 0.567 0.687
Ge 0.766 0.452 0.180
Ge 0.097 0.181 0.036
Ge 0.255 0.679 0.937
F 0.787 0.654 0.225
F 0.747 0.711 0.661
F 0.956 0.538 0.370
F 0.433 0.420 0.695
F 0.399 0.591 0.978
F 0.271 0.364 0.076
F 0.105 0.754 0.890
F 0.097 0.302 0.220
F 0.278 0.764 0.571
F 0.933 0.284 0.421
F 0.541 0.178 0.661
F 0.099 0.201 0.602
F 0.810 0.186 0.582
F 0.506 0.896 0.499
F 0.936 0.018 0.285
F 0.571 0.002 0.799
F 0.304 0.764 0.147
F 0.233 0.120 0.147
F 0.417 0.865 0.972
F 0.939 0.223 0.921
F 0.641 0.407 0.578
F 0.636 0.419 0.273
F 0.760 0.583 0.867
F 0.900 0.485 0.084
F 0.746 0.247 0.126
F 0.588 0.369 0.982
F 0.110 0.087 0.854
F 0.923 0.998 0.994
F 0.674 0.002 0.274
F 0.843 0.926 0.481
F 0.257 0.954 0.437
F 0.315 0.051 0.730
F 0.203 0.585 0.723
F 0.090 0.488 0.891
F 0.435 0.536 0.503
F 0.581 0.727 0.820
K has 7 to 9 F at 2.52–3.00 Å; Ca has 6 or 7 F at 2.22–2.62 Å; Ge has 6 F at 1.76–1.84 Å.
By those neighbours, the K polyhedra share corners, edges and faces with one another and form sheets; no two Ca share an anion; no two Ge share an anion. All the bonds between cations and anions together form a three-dimensional network.
Volume 14.28 Å³/atom. Energy +23.2 meV/atom above DFT's lowest, where the learned potential had +18.8 above its own lowest of these.
On the final k-mesh, 3×3×3, the largest force is 0.018 eV/Å.
The gap is 6.94 eV, and direct to within 0.005 eV.
The valence top lies at k = (0.333, -0.333, 0.333) in the calculated cell's axes, and is 100% F p. Its inverse masses along x, y and z are 0.01, 0.00 and 0.01 per electron mass.
The conduction bottom lies at k = (0.000, 0.000, 0.000) in the calculated cell's axes, and is 36% Ge s, 20% F p, 18% F s, 12% K s and 12% Ca s. Its inverse masses along x, y and z are 1.49, 1.50 and 1.51 per electron mass.
The relaxation and the bands in r²SCAN+rVV10 took 20325 s on 16 CPU cores (AMD EPYC).
In our DFT code, on that code's own k-mesh, r²SCAN without rVV10 gives a gap of 7.03 eV and the hybrid with 49.8% exact exchange 12.71 eV. That share is 1/ε∞, with ε∞ = 2.01 from r²SCAN's linear response for F1-1, since this one's own ε∞ wasn't calculated. Adding the shift gives 12.62 eV.

S17, an ordered state, has 50 atoms in the cell that was calculated.
Its relaxation, from the learned potential's structure, with the volume in Å³/atom, the pressure in GPa, the largest force in eV/Å and the energy in meV/atom above the last step's:
13.693 +1.81 0.515 +3.58
13.421 +2.37 0.518 +3.13
13.530 -0.28 0.067 +0.30
13.532 -0.16 0.111 +0.61
13.514 +0.09 0.028 +0.03
13.514 +0.14 0.027 +0.04
13.245 +0.86 0.028 +0.72
13.524 -0.04 0.009 0.00
Relaxed:
P21/c; a 4.823, b 15.356, c 9.141, α 90.0, β 92.8, γ 90.0
K 4e 0.674 0.453 0.166
Ca 4e 0.373 0.833 0.870
Ge 4e 0.788 0.814 0.545
Ge 2a 0.000 0.000 0.000
F 4e 0.883 0.578 0.993
F 4e 0.410 0.196 0.629
F 4e 0.353 0.209 0.919
F 4e 0.157 0.600 0.565
F 4e 0.294 0.442 0.582
F 4e 0.032 0.181 0.278
F 4e 0.173 0.985 0.831
F 4e 0.506 0.133 0.368
F 4e 0.089 0.729 0.966
K has 10 F at 2.62–3.11 Å; Ca has 8 F at 2.30–2.54 Å; Ge has 6 F at 1.79–1.84 Å.
By those neighbours, the K polyhedra share edges and faces with one another and form chains; no two Ca share an anion; no two Ge share an anion. All the bonds between cations and anions together form a three-dimensional network.

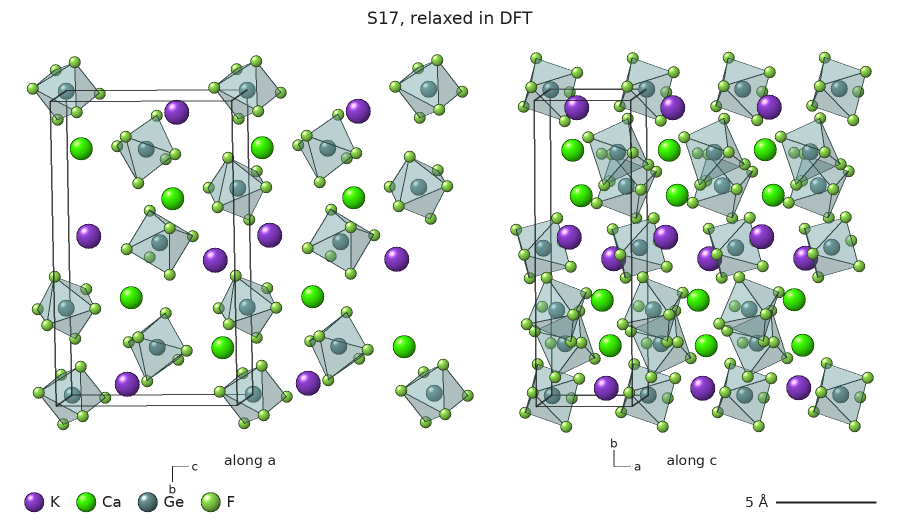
S17, relaxed in DFT, seen along a (left) and along c (right), with its conventional cell outlined. Polyhedra are drawn round Ge, and the bonds of K and Ca are left out.

Volume 13.52 Å³/atom. Energy +10.2 meV/atom above DFT's lowest, where the learned potential had +12.7 above its own lowest of these.
On the final k-mesh, 5×3×2, the largest force is 0.008 eV/Å.
The gap is 7.03 eV, and direct.
The valence top lies at k = (0.000, 0.000, 0.000) in the calculated cell's axes, and is 99% F p, 2-fold degenerate or nearly so. Its inverse masses along x, y and z, as a mean over those bands, are 0.12, -0.01 and 0.44 per electron mass.
The conduction bottom lies at k = (0.000, 0.000, 0.000) in the calculated cell's axes, and is 39% Ge s, 21% F p, 17% F s, 12% K s and 9% Ca s. Its inverse masses along x, y and z are 1.55, 1.55 and 1.47 per electron mass.
The relaxation and the bands in r²SCAN+rVV10 took 13724 s on 16 CPU cores (AMD EPYC).
In our DFT code, on that code's own k-mesh, r²SCAN without rVV10 gives a gap of 7.11 eV and the hybrid with 49.8% exact exchange 12.81 eV. That share is 1/ε∞, with ε∞ = 2.01 from r²SCAN's linear response for F1-1, since this one's own ε∞ wasn't calculated. Adding the shift gives 12.73 eV.
The density of states per eV and atom, smeared by 0.1 eV, against the energy in eV from the valence top. An orbital's share counts only what lies in the atoms' spheres. Energies with no states are left out. Columns: total, F p, K d, Ca d, Ge s, Ge p.
-6.8: 0.04 0.02 0.00 0.00 0.01 0.00
-6.6: 0.32 0.15 0.00 0.00 0.10 0.00
-6.4: 0.51 0.25 0.00 0.00 0.16 0.00
-6.2: 0.33 0.16 0.00 0.00 0.10 0.00
-6.0: 0.01 0.00 0.00 0.00 0.00 0.00
-4.2: 0.14 0.09 0.00 0.00 0.00 0.02
-4.0: 0.66 0.44 0.00 0.00 0.00 0.09
-3.8: 1.02 0.69 0.00 0.00 0.00 0.13
-3.6: 1.05 0.72 0.00 0.00 0.00 0.14
-3.4: 0.57 0.39 0.00 0.00 0.00 0.08
-3.2: 0.17 0.11 0.00 0.00 0.00 0.02
-2.8: 0.06 0.04 0.00 0.00 0.00 0.00
-2.6: 0.52 0.37 0.00 0.00 0.00 0.00
-2.4: 0.84 0.60 0.00 0.00 0.00 0.00
-2.2: 0.97 0.71 0.00 0.00 0.00 0.00
-2.0: 1.01 0.76 0.00 0.00 0.00 0.00
-1.8: 0.90 0.70 0.00 0.01 0.00 0.00
-1.6: 1.31 1.03 0.00 0.01 0.00 0.00
-1.4: 1.42 1.14 0.00 0.01 0.00 0.00
-1.2: 1.49 1.20 0.00 0.00 0.00 0.00
-1.0: 1.42 1.17 0.00 0.00 0.00 0.00
-0.8: 1.80 1.50 0.00 0.00 0.00 0.00
-0.6: 1.74 1.46 0.00 0.00 0.00 0.00
-0.4: 1.54 1.31 0.00 0.00 0.00 0.00
-0.2: 1.35 1.16 0.00 0.00 0.00 0.00
0.0: 0.41 0.35 0.00 0.00 0.00 0.00
0.2: 0.01 0.01 0.00 0.00 0.00 0.00
7.0: 0.01 0.00 0.00 0.00 0.00 0.00
7.2: 0.02 0.00 0.00 0.00 0.01 0.00
7.4: 0.04 0.01 0.00 0.00 0.01 0.00
7.6: 0.07 0.02 0.00 0.00 0.02 0.00
7.8: 0.08 0.02 0.00 0.00 0.03 0.00
8.0: 0.11 0.03 0.00 0.00 0.04 0.00
8.2: 0.29 0.09 0.00 0.01 0.11 0.00
8.4: 0.37 0.12 0.00 0.02 0.15 0.00
8.6: 0.21 0.07 0.00 0.01 0.09 0.00
8.8: 0.01 0.00 0.00 0.00 0.00 0.00
9.6: 0.02 0.00 0.00 0.01 0.00 0.00
9.8: 0.43 0.02 0.00 0.28 0.00 0.00
10.0: 0.46 0.02 0.00 0.29 0.00 0.00
10.2: 0.53 0.03 0.00 0.31 0.00 0.01
10.4: 0.25 0.02 0.00 0.13 0.00 0.00
10.6: 0.31 0.02 0.01 0.13 0.01 0.01
10.8: 0.65 0.03 0.02 0.37 0.01 0.02
11.0: 0.85 0.05 0.02 0.54 0.01 0.02
11.2: 0.67 0.05 0.02 0.40 0.01 0.01
11.4: 0.45 0.05 0.02 0.20 0.02 0.01
11.6: 0.41 0.05 0.03 0.10 0.02 0.01
11.8: 0.31 0.03 0.04 0.04 0.01 0.01
12.0: 0.35 0.03 0.07 0.03 0.01 0.01
12.2: 0.36 0.03 0.09 0.02 0.01 0.01
12.4: 0.41 0.03 0.12 0.02 0.01 0.01
12.6: 0.48 0.04 0.14 0.02 0.01 0.02
12.8: 0.46 0.04 0.15 0.02 0.01 0.02
13.0: 0.40 0.03 0.14 0.01 0.00 0.02
13.2: 0.46 0.04 0.16 0.01 0.00 0.03
13.4: 0.46 0.04 0.16 0.01 0.00 0.03
13.6: 0.43 0.04 0.17 0.01 0.00 0.03

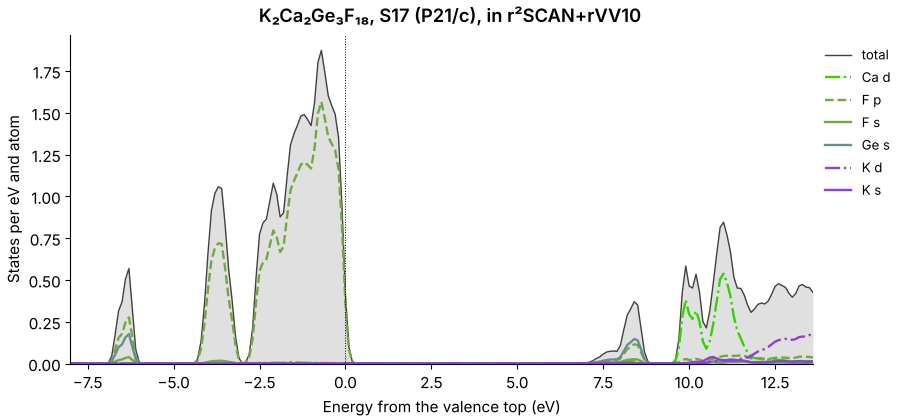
Density of states of S17, smeared by 0.1 eV. The gap on the k-mesh is 7.03 eV. The valence top has most weight on F p, and the conduction bottom on Ge s. No bands along a path were calculated for this cell of 50 atoms.

S49, an ordered state, has 50 atoms in the cell that was calculated.
Its relaxation, from the learned potential's structure, with the volume in Å³/atom, the pressure in GPa, the largest force in eV/Å and the energy in meV/atom above the last step's:
14.090 +1.65 0.541 +3.59
13.810 +2.33 0.532 +3.29
13.875 -0.17 0.094 +0.34
13.979 -0.22 0.101 +0.32
13.911 +0.02 0.028 0.00
Relaxed:
P1; a 9.625, b 9.626, c 9.714, α 107.9, β 109.9, γ 110.3
K 0.675 0.530 0.789
K 0.564 0.206 0.354
K 0.189 0.533 0.823
K 0.532 0.686 0.320
Ca 0.790 0.329 0.111
Ca 0.026 0.055 0.505
Ca 0.040 0.001 0.032
Ca 0.371 0.842 0.638
Ge 0.134 0.776 0.222
Ge 0.760 0.124 0.740
Ge 0.377 0.234 0.921
Ge 0.624 0.873 0.071
Ge 0.207 0.341 0.404
Ge 0.886 0.636 0.571
F 0.493 0.874 0.165
F 0.411 0.411 0.081
F 0.777 0.891 0.260
F 0.322 0.053 0.738
F 0.873 0.472 0.626
F 0.338 0.569 0.519
F 0.900 0.806 0.522
F 0.097 0.335 0.522
F 0.862 0.344 0.881
F 0.136 0.905 0.405
F 0.635 0.896 0.621
F 0.319 0.789 0.373
F 0.991 0.596 0.219
F 0.640 0.091 0.852
F 0.254 0.966 0.217
F 0.923 0.115 0.890
F 0.667 0.568 0.517
F 0.360 0.318 0.546
F 0.952 0.773 0.786
F 0.048 0.354 0.254
F 0.199 0.093 0.923
F 0.531 0.649 0.978
F 0.511 0.193 0.066
F 0.730 0.101 0.170
F 0.754 0.881 0.973
F 0.452 0.837 0.883
F 0.285 0.302 0.262
F 0.062 0.109 0.292
F 0.949 0.767 0.077
F 0.152 0.651 0.061
F 0.594 0.135 0.598
F 0.872 0.140 0.624
F 0.106 0.699 0.621
F 0.808 0.487 0.357
F 0.571 0.358 0.926
F 0.239 0.267 0.770
K has 6 or 9 F at 2.45–3.07 Å (uncounted ones from 2.96); Ca has 7 or 8 F at 2.23–2.58 Å; Ge has 6 F at 1.75–1.85 Å.
By those neighbours, the K polyhedra share corners and edges with one another and form sheets; the Ca polyhedra share corners with one another and form isolated groups; no two Ge share an anion. All the bonds between cations and anions together form a three-dimensional network.

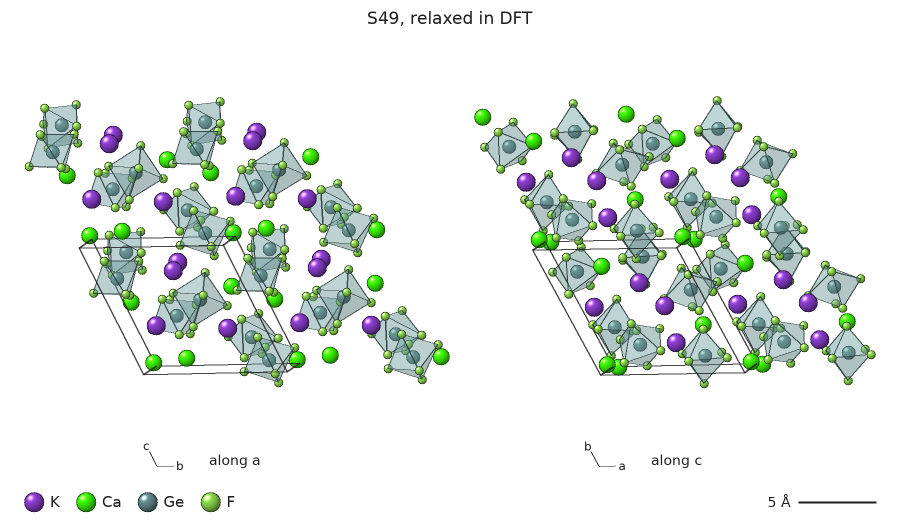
S49, relaxed in DFT, seen along a (left) and along c (right), with its conventional cell outlined. Polyhedra are drawn round Ge, and the bonds of K and Ca are left out.

Volume 13.91 Å³/atom. Energy +16.6 meV/atom above DFT's lowest, where the learned potential had +15.1 above its own lowest of these.
On the final k-mesh, 3×3×3, the largest force is 0.027 eV/Å.
The gap is 6.95 eV, and the smallest direct one 6.96 eV.
The valence top lies at k = (0.000, -0.333, 0.333) in the calculated cell's axes, and is 99% F p. Its inverse masses along x, y and z are 0.08, 0.06 and 0.03 per electron mass.
The conduction bottom lies at k = (0.000, 0.000, 0.000) in the calculated cell's axes, and is 38% Ge s, 21% F p, 17% F s, 12% K s and 11% Ca s. Its inverse masses along x, y and z are 1.47, 1.47 and 1.48 per electron mass.
The relaxation and the bands in r²SCAN+rVV10 took 6790 s on 16 CPU cores (AMD EPYC).
In our DFT code, on that code's own k-mesh, r²SCAN without rVV10 gives a gap of 7.03 eV and the hybrid with 49.8% exact exchange 12.72 eV. That share is 1/ε∞, with ε∞ = 2.01 from r²SCAN's linear response for F1-1, since this one's own ε∞ wasn't calculated. Adding the shift gives 12.64 eV.
The density of states per eV and atom, smeared by 0.1 eV, against the energy in eV from the valence top. An orbital's share counts only what lies in the atoms' spheres. Energies with no states are left out. Columns: total, F p, K d, Ca d, Ge s, Ge p.
-6.8: 0.05 0.03 0.00 0.00 0.02 0.00
-6.6: 0.52 0.25 0.00 0.00 0.16 0.00
-6.4: 0.55 0.27 0.00 0.00 0.17 0.00
-6.2: 0.08 0.04 0.00 0.00 0.02 0.00
-4.4: 0.01 0.01 0.00 0.00 0.00 0.00
-4.2: 0.34 0.23 0.00 0.00 0.00 0.04
-4.0: 0.76 0.51 0.00 0.00 0.00 0.10
-3.8: 1.24 0.85 0.00 0.01 0.00 0.16
-3.6: 1.01 0.69 0.00 0.00 0.00 0.13
-3.4: 0.23 0.16 0.00 0.00 0.00 0.03
-3.0: 0.01 0.01 0.00 0.00 0.00 0.00
-2.8: 0.31 0.22 0.00 0.00 0.00 0.00
-2.6: 0.65 0.47 0.00 0.00 0.00 0.00
-2.4: 0.85 0.62 0.00 0.00 0.00 0.00
-2.2: 0.79 0.58 0.00 0.00 0.00 0.00
-2.0: 0.96 0.73 0.00 0.00 0.00 0.00
-1.8: 1.11 0.86 0.00 0.01 0.00 0.00
-1.6: 1.27 1.01 0.00 0.01 0.00 0.00
-1.4: 1.43 1.15 0.00 0.01 0.00 0.00
-1.2: 1.67 1.36 0.00 0.00 0.00 0.00
-1.0: 2.04 1.67 0.00 0.00 0.00 0.00
-0.8: 1.75 1.46 0.00 0.00 0.00 0.00
-0.6: 1.10 0.93 0.00 0.00 0.00 0.00
-0.4: 1.29 1.10 0.00 0.00 0.00 0.00
-0.2: 1.18 1.01 0.00 0.00 0.00 0.00
0.0: 0.37 0.32 0.00 0.00 0.00 0.00
0.2: 0.02 0.02 0.00 0.00 0.00 0.00
7.0: 0.01 0.00 0.00 0.00 0.00 0.00
7.2: 0.04 0.01 0.00 0.00 0.01 0.00
7.4: 0.05 0.01 0.00 0.00 0.01 0.00
7.6: 0.06 0.01 0.00 0.00 0.02 0.00
7.8: 0.14 0.04 0.00 0.00 0.05 0.00
8.0: 0.22 0.06 0.00 0.01 0.08 0.00
8.2: 0.29 0.09 0.00 0.02 0.11 0.00
8.4: 0.31 0.09 0.00 0.02 0.12 0.00
8.6: 0.08 0.03 0.00 0.00 0.03 0.00
9.4: 0.06 0.00 0.00 0.04 0.00 0.00
9.6: 0.52 0.02 0.00 0.34 0.00 0.00
9.8: 0.54 0.03 0.00 0.35 0.00 0.00
10.0: 0.43 0.02 0.00 0.28 0.00 0.00
10.2: 0.39 0.02 0.00 0.21 0.01 0.01
10.4: 0.44 0.03 0.00 0.25 0.01 0.01
10.6: 0.34 0.02 0.01 0.18 0.01 0.01
10.8: 0.59 0.05 0.01 0.27 0.02 0.01
11.0: 0.51 0.04 0.01 0.25 0.01 0.01
11.2: 0.43 0.04 0.01 0.21 0.01 0.01
11.4: 0.46 0.04 0.01 0.22 0.01 0.01
11.6: 0.42 0.04 0.02 0.16 0.01 0.01
11.8: 0.27 0.03 0.03 0.05 0.01 0.01
12.0: 0.35 0.03 0.06 0.03 0.01 0.01
12.2: 0.43 0.04 0.09 0.03 0.01 0.02
12.4: 0.39 0.03 0.09 0.02 0.01 0.02
12.6: 0.43 0.03 0.11 0.02 0.01 0.02
12.8: 0.42 0.03 0.12 0.02 0.00 0.02
13.0: 0.42 0.03 0.12 0.02 0.00 0.02
13.2: 0.54 0.04 0.16 0.02 0.01 0.04
13.4: 0.51 0.04 0.15 0.02 0.00 0.04
13.6: 0.44 0.04 0.13 0.01 0.00 0.04

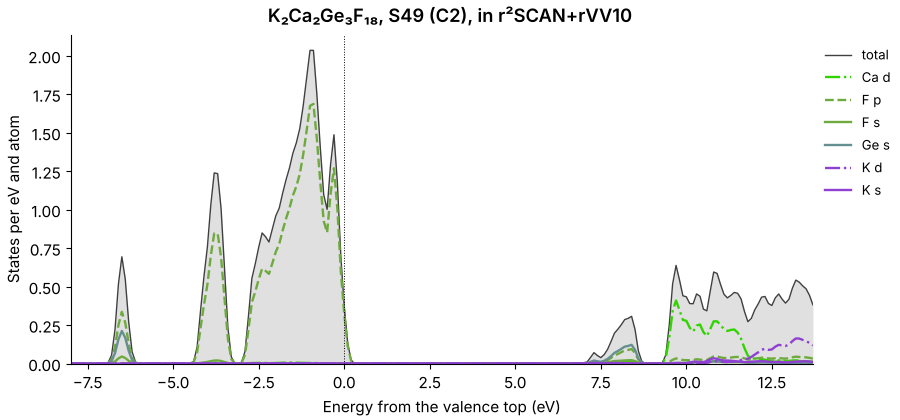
Density of states of S49, smeared by 0.1 eV. The gap on the k-mesh is 6.95 eV. The valence top has most weight on F p, and the conduction bottom on Ge s. No bands along a path were calculated for this cell of 50 atoms.

S55, an ordered state, has 50 atoms in the cell that was calculated.
Its relaxation, from the learned potential's structure, with the volume in Å³/atom, the pressure in GPa, the largest force in eV/Å and the energy in meV/atom above the last step's:
14.334 +1.91 0.561 +6.04
14.049 +2.26 0.550 +5.77
14.078 -0.23 0.102 +3.05
14.221 -0.15 0.091 +2.83
14.091 +0.22 0.035 +2.58
14.097 +0.28 0.031 +2.52
14.234 -0.48 0.076 +2.57
14.139 -0.14 0.063 +2.37
14.138 -0.25 0.173 +2.29
14.119 -0.30 0.204 +2.16
14.060 -0.25 0.289 +1.94
13.955 +0.31 0.222 +1.95
13.886 +0.33 0.214 +1.75
13.897 +0.07 0.152 +1.60
13.913 -0.01 0.371 +1.44
13.897 +0.14 0.262 +1.31
13.833 +0.22 0.165 +1.22
13.848 +0.17 0.097 +1.02
13.863 -0.01 0.301 +0.91
13.851 +0.05 0.285 +0.85
13.856 +0.24 0.298 +0.81
13.806 +0.04 0.574 +1.11
13.838 0.00 0.245 +0.92
13.835 -0.01 0.274 +0.47
13.825 -0.09 0.287 +0.74
13.823 +0.09 0.121 +0.33
13.803 +0.01 0.120 +0.30
13.809 +0.07 0.114 +0.21
13.823 +0.20 0.078 +0.20
13.823 +0.29 0.078 +0.20
14.102 -0.64 0.081 +0.80
13.882 -0.17 0.052 +0.07
13.844 +0.01 0.033 +0.01
13.844 +0.14 0.033 +0.02
14.123 -0.69 0.078 +0.67
13.890 -0.12 0.016 +0.01
13.866 -0.07 0.009 -0.01
13.809 +0.12 0.014 0.00
Relaxed:
P1; a 9.594, b 9.597, c 9.691, α 108.0, β 110.5, γ 109.5
K 0.286 0.318 0.860
K 0.417 0.153 0.329
K 0.303 0.828 0.891
K 0.937 0.166 0.358
Ca 0.528 0.950 0.647
Ca 0.772 0.677 0.047
Ca 0.106 0.466 0.169
Ca 0.780 0.624 0.572
Ge 0.946 0.962 0.945
Ge 0.366 0.498 0.608
Ge 0.627 0.259 0.110
Ge 0.874 0.393 0.755
Ge 0.114 0.859 0.462
Ge 0.492 0.740 0.272
F 0.058 0.398 0.900
F 0.472 0.725 0.709
F 0.695 0.395 0.326
F 0.973 0.896 0.314
F 0.031 0.923 0.809
F 0.786 0.970 0.786
F 0.098 0.941 0.094
F 0.829 0.953 0.056
F 0.193 0.464 0.419
F 0.846 0.320 0.158
F 0.938 0.718 0.465
F 0.884 0.522 0.947
F 0.660 0.739 0.428
F 0.319 0.742 0.124
F 0.371 0.512 0.161
F 0.590 0.961 0.407
F 0.071 0.189 0.061
F 0.807 0.729 0.833
F 0.730 0.215 0.753
F 0.153 0.035 0.628
F 0.614 0.093 0.163
F 0.494 0.505 0.508
F 0.275 0.274 0.515
F 0.688 0.392 0.620
F 0.250 0.812 0.601
F 0.640 0.429 0.061
F 0.521 0.514 0.797
F 0.408 0.193 0.057
F 0.881 0.267 0.586
F 0.306 0.981 0.464
F 0.547 0.111 0.893
F 0.235 0.498 0.701
F 0.995 0.584 0.754
F 0.053 0.678 0.272
F 0.600 0.748 0.153
F 0.374 0.714 0.387
K has 7 or 9 F at 2.44–2.98 Å; Ca has 7 or 8 F at 2.23–2.61 Å; Ge has 6 F at 1.75–1.86 Å.
By those neighbours, the K polyhedra share corners and edges with one another and form sheets; the Ca polyhedra share corners with one another and form isolated groups; no two Ge share an anion. All the bonds between cations and anions together form a three-dimensional network.

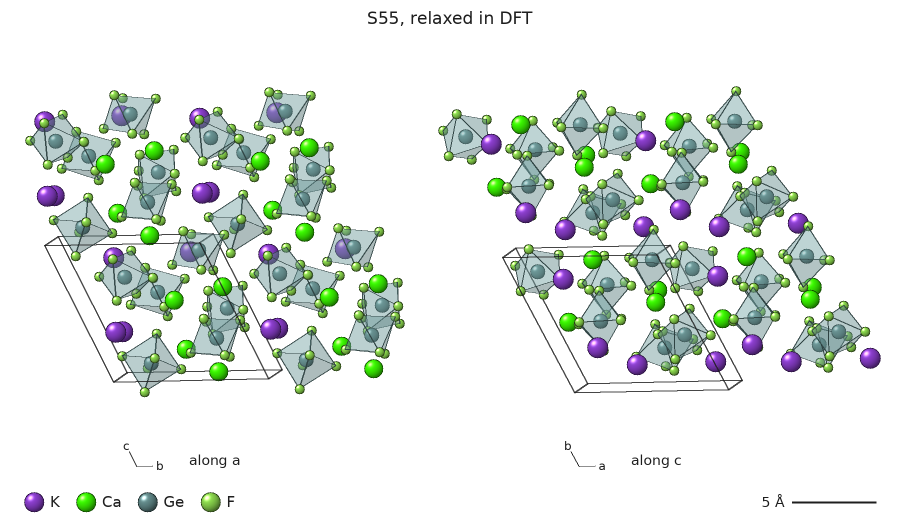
S55, relaxed in DFT, seen along a (left) and along c (right), with its conventional cell outlined. Polyhedra are drawn round Ge, and the bonds of K and Ca are left out.

Volume 13.81 Å³/atom. Energy +16.4 meV/atom above DFT's lowest, where the learned potential had +15.4 above its own lowest of these.
On the final k-mesh, 3×3×3, the largest force is 0.015 eV/Å.
The gap is 6.99 eV, and the smallest direct one 7.01 eV.
The valence top lies at k = (0.333, 0.000, 0.000) in the calculated cell's axes, and is 99% F p. Its inverse masses along x, y and z are 0.06, 0.07 and 0.04 per electron mass.
The conduction bottom lies at k = (0.000, 0.000, 0.000) in the calculated cell's axes, and is 38% Ge s, 21% F p, 17% F s, 11% K s and 11% Ca s. Its inverse masses along x, y and z are 1.48, 1.48 and 1.47 per electron mass.
The relaxation and the bands in r²SCAN+rVV10 took 14588 s on 16 CPU cores (AMD EPYC), not counting earlier runs of it.
In our DFT code, on that code's own k-mesh, r²SCAN without rVV10 gives a gap of 7.07 eV and the hybrid with 49.8% exact exchange 12.78 eV. That share is 1/ε∞, with ε∞ = 2.01 from r²SCAN's linear response for F1-1, since this one's own ε∞ wasn't calculated. Adding the shift gives 12.70 eV.
The density of states per eV and atom, smeared by 0.1 eV, against the energy in eV from the valence top. An orbital's share counts only what lies in the atoms' spheres. Energies with no states are left out. Columns: total, F p, K d, Ca d, Ge s, Ge p.
-6.8: 0.03 0.01 0.00 0.00 0.01 0.00
-6.6: 0.40 0.19 0.00 0.00 0.12 0.00
-6.4: 0.64 0.31 0.00 0.00 0.20 0.00
-6.2: 0.13 0.06 0.00 0.00 0.04 0.00
-4.2: 0.20 0.14 0.00 0.00 0.00 0.03
-4.0: 0.77 0.52 0.00 0.00 0.00 0.10
-3.8: 1.15 0.79 0.00 0.01 0.00 0.15
-3.6: 1.08 0.74 0.00 0.00 0.00 0.14
-3.4: 0.37 0.26 0.00 0.00 0.00 0.05
-3.2: 0.01 0.01 0.00 0.00 0.00 0.00
-2.8: 0.19 0.14 0.00 0.00 0.00 0.00
-2.6: 0.69 0.49 0.00 0.00 0.00 0.00
-2.4: 0.84 0.61 0.00 0.01 0.00 0.00
-2.2: 0.75 0.55 0.00 0.00 0.00 0.00
-2.0: 0.90 0.68 0.00 0.00 0.00 0.00
-1.8: 1.06 0.82 0.00 0.01 0.00 0.00
-1.6: 1.22 0.96 0.00 0.01 0.00 0.00
-1.4: 1.40 1.12 0.00 0.01 0.00 0.00
-1.2: 1.68 1.36 0.00 0.01 0.00 0.00
-1.0: 1.99 1.64 0.00 0.00 0.00 0.00
-0.8: 1.85 1.54 0.00 0.00 0.00 0.00
-0.6: 1.18 0.99 0.00 0.00 0.00 0.00
-0.4: 1.23 1.04 0.00 0.00 0.00 0.00
-0.2: 1.34 1.15 0.00 0.00 0.00 0.00
0.0: 0.46 0.40 0.00 0.00 0.00 0.00
0.2: 0.02 0.02 0.00 0.00 0.00 0.00
7.0: 0.01 0.00 0.00 0.00 0.00 0.00
7.2: 0.02 0.00 0.00 0.00 0.01 0.00
7.4: 0.07 0.01 0.00 0.00 0.02 0.00
7.6: 0.05 0.01 0.00 0.00 0.01 0.00
7.8: 0.12 0.03 0.00 0.00 0.04 0.00
8.0: 0.21 0.06 0.00 0.01 0.08 0.00
8.2: 0.28 0.08 0.00 0.02 0.11 0.00
8.4: 0.32 0.10 0.00 0.02 0.13 0.00
8.6: 0.12 0.04 0.00 0.01 0.05 0.00
9.4: 0.01 0.00 0.00 0.01 0.00 0.00
9.6: 0.30 0.01 0.00 0.20 0.00 0.00
9.8: 0.61 0.03 0.00 0.40 0.00 0.00
10.0: 0.55 0.03 0.00 0.36 0.00 0.00
10.2: 0.38 0.02 0.00 0.22 0.01 0.01
10.4: 0.47 0.03 0.00 0.27 0.01 0.01
10.6: 0.34 0.02 0.00 0.20 0.01 0.01
10.8: 0.54 0.04 0.01 0.27 0.01 0.01
11.0: 0.55 0.04 0.01 0.26 0.01 0.01
11.2: 0.43 0.04 0.01 0.20 0.01 0.01
11.4: 0.45 0.04 0.01 0.22 0.01 0.01
11.6: 0.42 0.04 0.02 0.16 0.01 0.01
11.8: 0.26 0.02 0.03 0.05 0.01 0.01
12.0: 0.30 0.03 0.05 0.03 0.01 0.01
12.2: 0.42 0.04 0.08 0.03 0.01 0.02
12.4: 0.42 0.04 0.09 0.02 0.01 0.02
12.6: 0.37 0.03 0.10 0.02 0.00 0.02
12.8: 0.45 0.04 0.12 0.02 0.00 0.02
13.0: 0.40 0.03 0.12 0.02 0.00 0.02
13.2: 0.48 0.04 0.14 0.02 0.00 0.03
13.4: 0.52 0.04 0.16 0.02 0.00 0.04
13.6: 0.48 0.04 0.15 0.01 0.00 0.04
13.8: 0.36 0.03 0.12 0.01 0.00 0.03

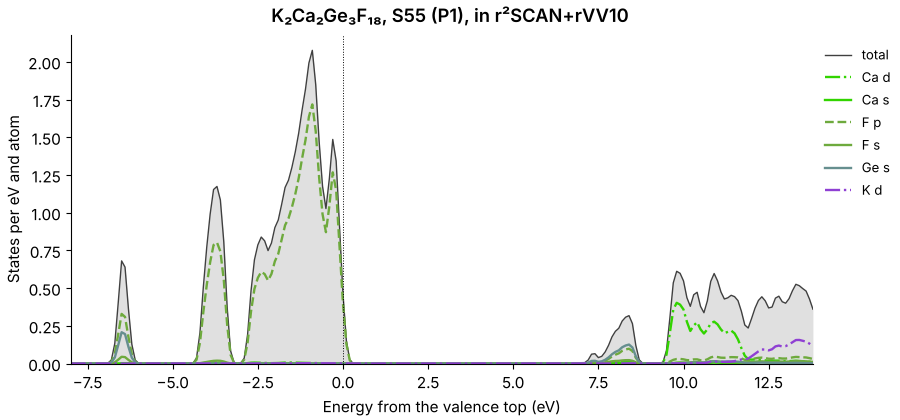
Density of states of S55, smeared by 0.1 eV. The gap on the k-mesh is 6.99 eV. The valence top has most weight on F p, and the conduction bottom on Ge s. No bands along a path were calculated for this cell of 50 atoms.

S60, an ordered state, has 50 atoms in the cell that was calculated.
Its relaxation, from the learned potential's structure, with the volume in Å³/atom, the pressure in GPa, the largest force in eV/Å and the energy in meV/atom above the last step's:
14.598 +1.76 0.532 +3.76
14.308 +2.17 0.541 +3.36
14.240 -0.08 0.143 +0.54
14.470 -0.45 0.112 +0.44
14.340 +0.09 0.041 +0.10
14.228 +0.17 0.097 +0.17
14.276 +0.12 0.040 0.00
Relaxed:
P1; a 9.657, b 9.760, c 9.777, α 109.6, β 109.8, γ 108.5
K 0.001 0.438 0.299
K 0.275 0.077 0.402
K 0.495 0.390 0.288
K 0.797 0.560 0.963
Ca 0.579 0.851 0.528
Ca 0.072 0.673 0.738
Ca 0.674 0.926 0.078
Ca 0.161 0.230 0.766
Ge 0.968 0.012 0.966
Ge 0.868 0.763 0.378
Ge 0.379 0.516 0.627
Ge 0.444 0.091 0.839
Ge 0.277 0.673 0.118
Ge 0.785 0.264 0.525
F 0.606 0.115 0.021
F 0.727 0.720 0.461
F 0.354 0.402 0.736
F 0.138 0.737 0.010
F 0.047 0.172 0.917
F 0.760 0.933 0.797
F 0.175 0.094 0.129
F 0.876 0.859 0.021
F 0.725 0.786 0.223
F 0.528 0.703 0.825
F 0.205 0.495 0.923
F 0.302 0.917 0.838
F 0.998 0.297 0.601
F 0.573 0.221 0.437
F 0.739 0.112 0.326
F 0.858 0.437 0.725
F 0.916 0.137 0.104
F 0.992 0.866 0.819
F 0.471 0.948 0.690
F 0.112 0.557 0.142
F 0.545 0.478 0.618
F 0.956 0.980 0.526
F 0.010 0.806 0.300
F 0.390 0.228 0.965
F 0.420 0.619 0.232
F 0.218 0.572 0.636
F 0.013 0.734 0.526
F 0.221 0.332 0.432
F 0.594 0.260 0.849
F 0.367 0.854 0.322
F 0.402 0.623 0.508
F 0.764 0.544 0.230
F 0.274 0.069 0.665
F 0.430 0.795 0.081
F 0.842 0.426 0.469
F 0.739 0.115 0.595
K has 6 to 9 F at 2.52–3.16 Å (uncounted ones from 3.05); Ca has 7 F at 2.21–2.50 Å; Ge has 6 F at 1.77–1.84 Å.
By those neighbours, the K polyhedra share corners and edges with one another and form sheets; no two Ca share an anion; no two Ge share an anion. All the bonds between cations and anions together form a three-dimensional network.

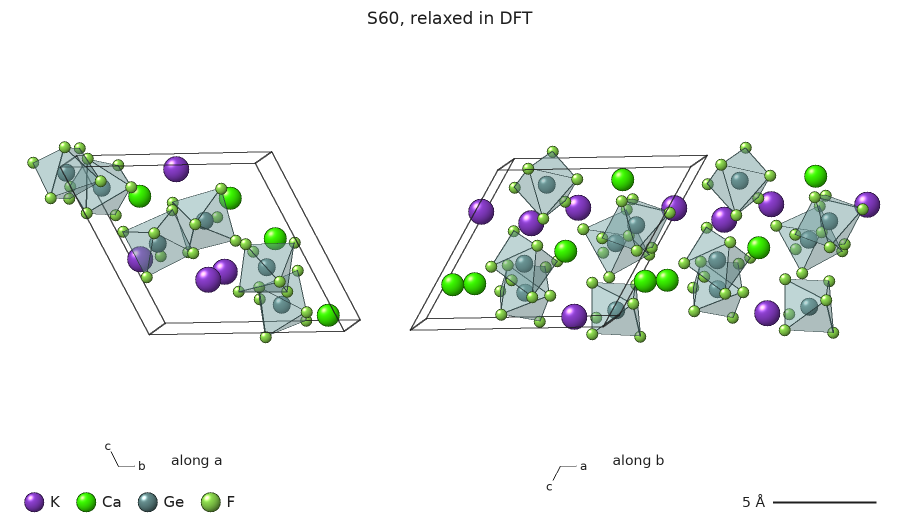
S60, relaxed in DFT, seen along a (left) and along b (right), with its conventional cell outlined. Polyhedra are drawn round Ge, and the bonds of K and Ca are left out.

Volume 14.28 Å³/atom. Energy +20.7 meV/atom above DFT's lowest, where the learned potential had +15.7 above its own lowest of these.
On the final k-mesh, 3×3×3, the largest force is 0.042 eV/Å.
The gap is 7.05 eV, and the smallest direct one 7.07 eV.
The valence top lies at k = (0.000, 0.333, 0.000) in the calculated cell's axes, and is 100% F p. Its inverse masses along x, y and z are 0.08, 0.04 and 0.05 per electron mass.
The conduction bottom lies at k = (0.000, 0.000, 0.000) in the calculated cell's axes, and is 37% Ge s, 20% F p, 18% F s, 13% K s and 12% Ca s. Its inverse masses along x, y and z are 1.51, 1.50 and 1.50 per electron mass.
The relaxation and the bands in r²SCAN+rVV10 took 14190 s on 16 CPU cores (AMD EPYC).
In our DFT code, on that code's own k-mesh, r²SCAN without rVV10 gives a gap of 7.14 eV and the hybrid with 49.8% exact exchange 12.83 eV. That share is 1/ε∞, with ε∞ = 2.01 from r²SCAN's linear response for F1-1, since this one's own ε∞ wasn't calculated. Adding the shift gives 12.74 eV.
The density of states per eV and atom, smeared by 0.1 eV, against the energy in eV from the valence top. An orbital's share counts only what lies in the atoms' spheres. Energies with no states are left out. Columns: total, F p, K d, Ca d, Ge s, Ge p, Ge d.
-6.8: 0.02 0.01 0.00 0.00 0.01 0.00 0.00
-6.6: 0.30 0.15 0.00 0.00 0.09 0.00 0.00
-6.4: 0.66 0.32 0.00 0.00 0.20 0.00 0.00
-6.2: 0.21 0.10 0.00 0.00 0.07 0.00 0.00
-4.2: 0.06 0.04 0.00 0.00 0.00 0.01 0.00
-4.0: 0.64 0.44 0.00 0.00 0.00 0.08 0.00
-3.8: 1.16 0.79 0.00 0.01 0.00 0.15 0.00
-3.6: 1.25 0.86 0.00 0.01 0.00 0.17 0.00
-3.4: 0.48 0.33 0.00 0.00 0.00 0.06 0.00
-3.2: 0.01 0.01 0.00 0.00 0.00 0.00 0.00
-2.6: 0.26 0.19 0.00 0.00 0.00 0.00 0.01
-2.4: 0.99 0.71 0.00 0.01 0.00 0.00 0.02
-2.2: 1.07 0.79 0.00 0.01 0.00 0.00 0.03
-2.0: 0.86 0.65 0.00 0.00 0.00 0.00 0.02
-1.8: 0.96 0.75 0.00 0.01 0.00 0.00 0.04
-1.6: 1.24 0.98 0.00 0.01 0.00 0.00 0.05
-1.4: 1.46 1.17 0.00 0.01 0.00 0.00 0.04
-1.2: 1.63 1.31 0.00 0.01 0.00 0.00 0.02
-1.0: 1.74 1.43 0.00 0.00 0.00 0.00 0.01
-0.8: 1.76 1.46 0.00 0.00 0.00 0.00 0.01
-0.6: 1.52 1.27 0.00 0.00 0.00 0.00 0.01
-0.4: 1.27 1.08 0.00 0.00 0.00 0.00 0.00
-0.2: 1.38 1.18 0.00 0.00 0.00 0.00 0.00
0.0: 0.61 0.53 0.00 0.00 0.00 0.00 0.00
0.2: 0.03 0.02 0.00 0.00 0.00 0.00 0.00
7.0: 0.01 0.00 0.00 0.00 0.00 0.00 0.00
7.2: 0.01 0.00 0.00 0.00 0.00 0.00 0.00
7.4: 0.07 0.01 0.00 0.00 0.02 0.00 0.00
7.6: 0.03 0.01 0.00 0.00 0.01 0.00 0.00
7.8: 0.08 0.02 0.00 0.00 0.02 0.00 0.00
8.0: 0.17 0.04 0.00 0.00 0.06 0.00 0.00
8.2: 0.30 0.09 0.00 0.02 0.11 0.00 0.00
8.4: 0.43 0.13 0.00 0.03 0.17 0.00 0.00
8.6: 0.10 0.03 0.00 0.01 0.04 0.00 0.00
9.4: 0.03 0.00 0.00 0.02 0.00 0.00 0.00
9.6: 0.32 0.02 0.00 0.18 0.00 0.00 0.00
9.8: 0.58 0.03 0.00 0.35 0.00 0.00 0.00
10.0: 0.60 0.03 0.00 0.38 0.00 0.00 0.00
10.2: 0.35 0.02 0.00 0.20 0.00 0.00 0.00
10.4: 0.47 0.03 0.00 0.27 0.01 0.01 0.00
10.6: 0.30 0.02 0.01 0.12 0.01 0.01 0.00
10.8: 0.36 0.03 0.01 0.13 0.01 0.01 0.00
11.0: 0.46 0.04 0.01 0.19 0.01 0.01 0.00
11.2: 0.60 0.05 0.02 0.28 0.01 0.01 0.00
11.4: 0.62 0.05 0.03 0.29 0.01 0.01 0.00
11.6: 0.49 0.04 0.03 0.20 0.01 0.01 0.00
11.8: 0.38 0.03 0.04 0.11 0.01 0.01 0.00
12.0: 0.36 0.03 0.06 0.07 0.01 0.01 0.00
12.2: 0.38 0.03 0.08 0.04 0.01 0.01 0.00
12.4: 0.36 0.03 0.08 0.03 0.01 0.01 0.00
12.6: 0.43 0.03 0.11 0.03 0.01 0.02 0.00
12.8: 0.43 0.03 0.11 0.03 0.01 0.02 0.00
13.0: 0.42 0.03 0.11 0.02 0.00 0.02 0.00
13.2: 0.48 0.04 0.14 0.02 0.00 0.03 0.00
13.4: 0.48 0.04 0.15 0.02 0.00 0.03 0.00
13.6: 0.40 0.03 0.13 0.02 0.00 0.03 0.00

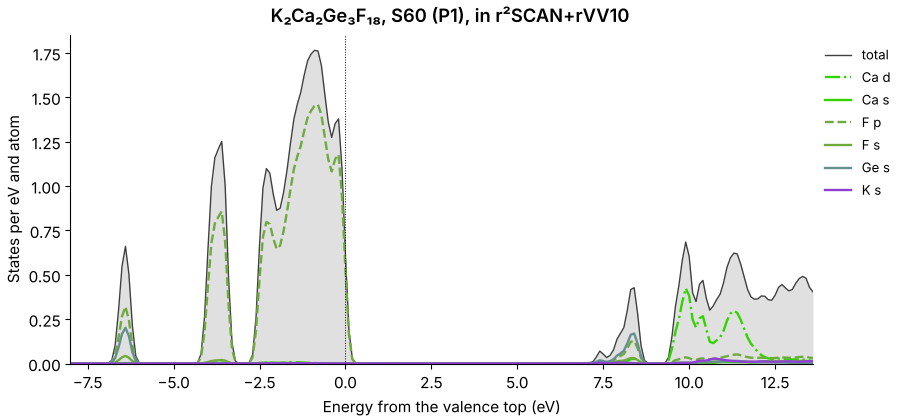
Density of states of S60, smeared by 0.1 eV. The gap on the k-mesh is 7.05 eV. The valence top has most weight on F p, and the conduction bottom on Ge s. No bands along a path were calculated for this cell of 50 atoms.

S69, an ordered state, has 50 atoms in the cell that was calculated.
Its relaxation, from the learned potential's structure, with the volume in Å³/atom, the pressure in GPa, the largest force in eV/Å and the energy in meV/atom above the last step's:
14.336 +1.71 0.536 +3.61
14.051 +2.27 0.528 +3.27
14.080 +0.26 0.122 +0.33
14.381 -0.76 0.154 +0.83
14.245 -0.17 0.061 +0.23
14.049 +0.26 0.094 +0.26
14.081 +0.16 0.038 +0.02
14.147 -0.11 0.040 +0.06
14.120 -0.06 0.010 0.00
Relaxed:
P1; a 9.644, b 9.707, c 9.731, α 109.6, β 109.7, γ 108.5
K 0.650 0.330 0.484
K 0.795 0.864 0.315
K 0.156 0.295 0.439
K 0.759 0.804 0.784
Ca 0.256 0.144 0.994
Ca 0.489 0.038 0.669
Ca 0.971 0.509 0.211
Ca 0.310 0.621 0.957
Ge 0.449 0.599 0.376
Ge 0.199 0.927 0.209
Ge 0.660 0.060 0.100
Ge 0.073 0.715 0.606
Ge 0.968 0.247 0.789
Ge 0.536 0.427 0.871
F 0.106 0.919 0.731
F 0.780 0.283 0.191
F 0.241 0.821 0.573
F 0.548 0.836 0.012
F 0.398 0.230 0.849
F 0.009 0.431 0.769
F 0.298 0.853 0.100
F 0.982 0.146 0.609
F 0.099 0.991 0.323
F 0.668 0.697 0.446
F 0.407 0.677 0.231
F 0.223 0.500 0.304
F 0.418 0.407 0.219
F 0.321 0.142 0.257
F 0.490 0.790 0.543
F 0.057 0.910 0.019
F 0.512 0.288 0.674
F 0.742 0.149 0.667
F 0.680 0.603 0.882
F 0.198 0.349 0.925
F 0.852 0.050 0.152
F 0.050 0.516 0.474
F 0.638 0.026 0.895
F 0.934 0.691 0.406
F 0.902 0.622 0.633
F 0.223 0.723 0.781
F 0.957 0.349 0.975
F 0.966 0.086 0.844
F 0.477 0.516 0.517
F 0.356 0.447 0.757
F 0.368 0.973 0.400
F 0.071 0.714 0.155
F 0.542 0.555 0.057
F 0.708 0.405 0.988
F 0.471 0.079 0.038
F 0.679 0.088 0.297
K has 6 or 8 F at 2.48–3.01 Å (uncounted ones from 3.09); Ca has 6 to 8 F at 2.23–2.61 Å (uncounted ones from 2.68); Ge has 6 F at 1.76–1.85 Å.
By those neighbours, the K polyhedra share corners and edges with one another and form sheets; the Ca polyhedra share corners with one another and form isolated groups; no two Ge share an anion. All the bonds between cations and anions together form a three-dimensional network.

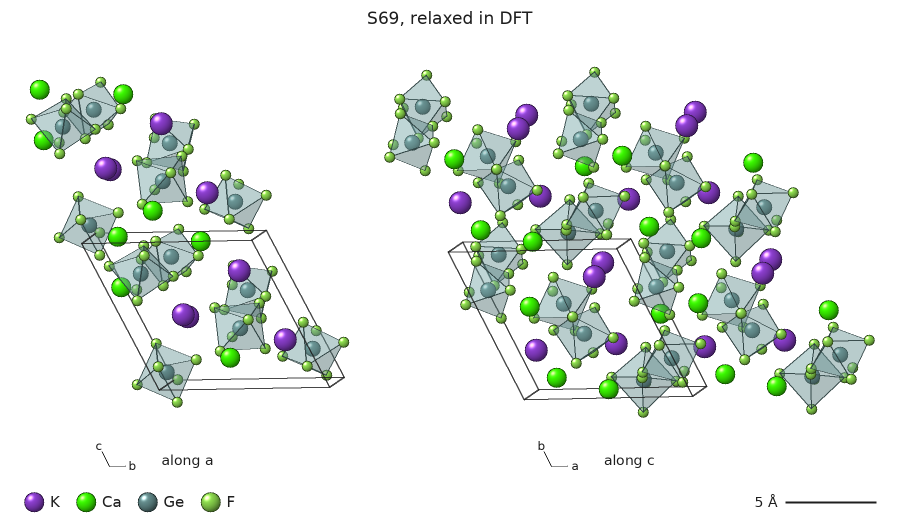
S69, relaxed in DFT, seen along a (left) and along c (right), with its conventional cell outlined. Polyhedra are drawn round Ge, and the bonds of K and Ca are left out.

Volume 14.12 Å³/atom. Energy +19.5 meV/atom above DFT's lowest, where the learned potential had +16.1 above its own lowest of these.
On the final k-mesh, 3×3×3, the largest force is 0.010 eV/Å.
The gap is 6.96 eV, and direct.
The valence top lies at k = (0.000, 0.000, 0.000) in the calculated cell's axes, and is 100% F p. Its inverse masses along x, y and z are 0.21, 0.03 and 0.03 per electron mass.
The conduction bottom lies at k = (0.000, 0.000, 0.000) in the calculated cell's axes, and is 37% Ge s, 20% F p, 18% F s, 13% K s and 11% Ca s. Its inverse masses along x, y and z are 1.50, 1.48 and 1.49 per electron mass.
The relaxation and the bands in r²SCAN+rVV10 took 8662 s on 16 CPU cores (AMD EPYC).
In our DFT code, on that code's own k-mesh, r²SCAN without rVV10 gives a gap of 7.05 eV and the hybrid with 49.8% exact exchange 12.73 eV. That share is 1/ε∞, with ε∞ = 2.01 from r²SCAN's linear response for F1-1, since this one's own ε∞ wasn't calculated. Adding the shift gives 12.64 eV.
The density of states per eV and atom, smeared by 0.1 eV, against the energy in eV from the valence top. An orbital's share counts only what lies in the atoms' spheres. Energies with no states are left out. Columns: total, F p, K d, Ca d, Ge s, Ge p, Ge d.
-6.8: 0.05 0.02 0.00 0.00 0.01 0.00 0.00
-6.6: 0.46 0.22 0.00 0.00 0.14 0.00 0.00
-6.4: 0.60 0.29 0.00 0.00 0.18 0.00 0.00
-6.2: 0.09 0.04 0.00 0.00 0.03 0.00 0.00
-4.4: 0.01 0.00 0.00 0.00 0.00 0.00 0.00
-4.2: 0.21 0.14 0.00 0.00 0.00 0.03 0.00
-4.0: 0.79 0.53 0.00 0.00 0.00 0.10 0.00
-3.8: 1.28 0.87 0.00 0.01 0.00 0.17 0.00
-3.6: 1.06 0.73 0.00 0.01 0.00 0.14 0.00
-3.4: 0.25 0.17 0.00 0.00 0.00 0.03 0.00
-2.8: 0.18 0.13 0.00 0.00 0.00 0.00 0.00
-2.6: 0.51 0.36 0.00 0.00 0.00 0.00 0.01
-2.4: 0.94 0.68 0.00 0.00 0.00 0.00 0.02
-2.2: 0.98 0.72 0.00 0.00 0.00 0.00 0.03
-2.0: 0.93 0.70 0.00 0.00 0.00 0.00 0.03
-1.8: 0.98 0.76 0.00 0.01 0.00 0.00 0.04
-1.6: 1.29 1.03 0.00 0.01 0.00 0.00 0.05
-1.4: 1.50 1.21 0.00 0.01 0.00 0.00 0.04
-1.2: 1.71 1.38 0.00 0.01 0.00 0.00 0.02
-1.0: 1.92 1.57 0.00 0.00 0.00 0.00 0.01
-0.8: 1.67 1.39 0.00 0.00 0.00 0.00 0.01
-0.6: 1.16 0.97 0.00 0.00 0.00 0.00 0.00
-0.4: 1.39 1.18 0.00 0.00 0.00 0.00 0.00
-0.2: 1.19 1.02 0.00 0.00 0.00 0.00 0.00
0.0: 0.44 0.38 0.00 0.00 0.00 0.00 0.00
0.2: 0.02 0.02 0.00 0.00 0.00 0.00 0.00
7.0: 0.01 0.00 0.00 0.00 0.00 0.00 0.00
7.2: 0.03 0.01 0.00 0.00 0.01 0.00 0.00
7.4: 0.06 0.01 0.00 0.00 0.02 0.00 0.00
7.6: 0.05 0.01 0.00 0.00 0.02 0.00 0.00
7.8: 0.11 0.03 0.00 0.00 0.04 0.00 0.00
8.0: 0.20 0.05 0.00 0.01 0.07 0.00 0.00
8.2: 0.39 0.11 0.00 0.02 0.15 0.00 0.00
8.4: 0.31 0.09 0.00 0.02 0.12 0.00 0.00
8.6: 0.04 0.01 0.00 0.00 0.02 0.00 0.00
9.2: 0.05 0.00 0.00 0.02 0.00 0.00 0.00
9.4: 0.16 0.01 0.00 0.08 0.00 0.00 0.00
9.6: 0.33 0.02 0.00 0.20 0.00 0.00 0.00
9.8: 0.63 0.03 0.00 0.39 0.00 0.00 0.00
10.0: 0.55 0.03 0.00 0.36 0.00 0.00 0.00
10.2: 0.33 0.02 0.00 0.19 0.01 0.00 0.00
10.4: 0.40 0.03 0.00 0.22 0.01 0.01 0.00
10.6: 0.39 0.03 0.01 0.19 0.01 0.01 0.00
10.8: 0.43 0.04 0.01 0.18 0.01 0.01 0.00
11.0: 0.53 0.04 0.01 0.25 0.01 0.01 0.00
11.2: 0.58 0.05 0.02 0.29 0.01 0.01 0.00
11.4: 0.50 0.04 0.02 0.21 0.01 0.01 0.00
11.6: 0.43 0.04 0.03 0.15 0.01 0.01 0.00
11.8: 0.29 0.03 0.03 0.06 0.01 0.01 0.00
12.0: 0.32 0.03 0.05 0.03 0.01 0.01 0.00
12.2: 0.37 0.03 0.08 0.03 0.01 0.01 0.00
12.4: 0.39 0.03 0.09 0.02 0.01 0.02 0.00
12.6: 0.42 0.03 0.11 0.02 0.01 0.02 0.00
12.8: 0.45 0.04 0.12 0.02 0.01 0.02 0.00
13.0: 0.51 0.04 0.15 0.02 0.01 0.03 0.00
13.2: 0.47 0.04 0.14 0.02 0.00 0.03 0.00
13.4: 0.41 0.03 0.12 0.02 0.00 0.03 0.00
13.6: 0.42 0.03 0.13 0.01 0.00 0.03 0.00

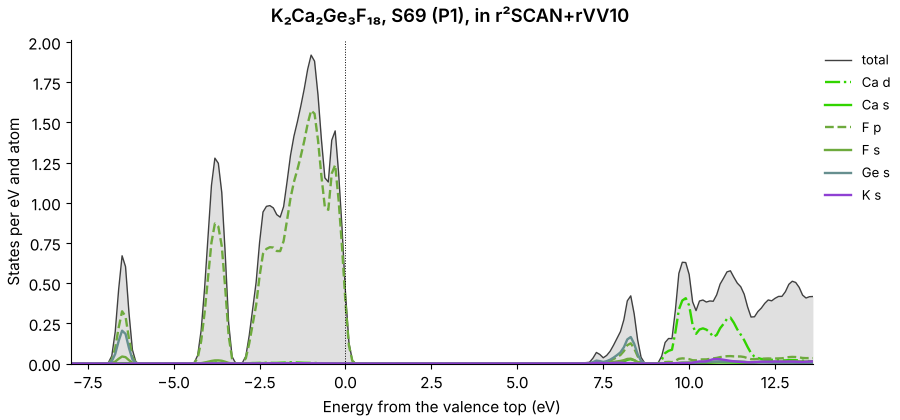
Density of states of S69, smeared by 0.1 eV. The gap on the k-mesh is 6.96 eV. The valence top has most weight on F p, and the conduction bottom on Ge s. No bands along a path were calculated for this cell of 50 atoms.

S806, an ordered state, has 25 atoms in the cell that was calculated.
Relaxed:
P1; a 4.729, b 9.546, c 9.654, α 62.0, β 85.9, γ 88.5
K 0.595 0.827 0.223
K 0.274 0.992 0.742
Ca 0.535 0.342 0.350
Ca 0.704 0.647 0.707
Ge 0.112 0.465 0.557
Ge 0.923 0.016 0.421
Ge 0.047 0.626 0.014
F 0.879 0.388 0.729
F 0.322 0.553 0.645
F 0.197 0.768 0.061
F 0.893 0.639 0.480
F 0.221 0.136 0.411
F 0.346 0.554 0.381
F 0.062 0.850 0.589
F 0.337 0.293 0.618
F 0.616 0.888 0.463
F 0.767 0.183 0.262
F 0.082 0.956 0.285
F 0.328 0.675 0.858
F 0.885 0.503 0.947
F 0.247 0.461 0.146
F 0.837 0.787 0.874
F 0.767 0.580 0.166
F 0.741 0.085 0.552
F 0.913 0.380 0.463
K has 7 F at 2.56–2.87 Å; Ca has 8 F at 2.27–2.65 Å; Ge has 6 F at 1.77–1.84 Å.
By those neighbours, the K polyhedra share corners with one another and form chains; no two Ca share an anion; no two Ge share an anion. All the bonds between cations and anions together form a three-dimensional network.
Volume 15.36 Å³/atom. Energy +37.6 meV/atom above DFT's lowest, where the learned potential had +36.6 above its own lowest of these.
On the final k-mesh, 5×3×3, the largest force is 0.030 eV/Å.
The gap is 7.05 eV, and the smallest direct one 7.09 eV.
The valence top lies at X, and is 100% F p. Its inverse masses along x, y and z are 0.09, 0.10 and 0.13 per electron mass.
The conduction bottom lies at Γ, and is 37% Ge s, 20% F p, 17% F s, 16% K s and 10% Ca s. Its inverse masses along x, y and z are 1.45, 1.46 and 1.46 per electron mass.
The relaxation and the bands in r²SCAN+rVV10 took 4415 s on 16 CPU cores (AMD EPYC).
In our DFT code, on that code's own k-mesh, r²SCAN without rVV10 gives a gap of 7.15 eV and the hybrid with 49.8% exact exchange 12.69 eV. That share is 1/ε∞, with ε∞ = 2.01 from r²SCAN's linear response for F1-1, since this one's own ε∞ wasn't calculated. Adding the shift gives 12.59 eV.

S91, an ordered state, has 50 atoms in the cell that was calculated.
Relaxed:
P1; a 9.510, b 9.827, c 9.841, α 110.2, β 107.6, γ 109.5
K 0.166 0.484 0.336
K 0.886 0.000 0.205
K 0.150 0.516 0.878
K 0.397 0.993 0.186
Ca 0.003 0.821 0.508
Ca 0.650 0.181 0.669
Ca 0.652 0.678 0.702
Ca 0.458 0.304 0.011
Ge 0.437 0.868 0.798
Ge 0.807 0.405 0.428
Ge 0.892 0.603 0.033
Ge 0.558 0.757 0.318
Ge 0.052 0.125 0.910
Ge 0.315 0.238 0.574
F 0.335 0.666 0.209
F 0.075 0.750 0.047
F 0.568 0.949 0.443
F 0.700 0.449 0.008
F 0.426 0.202 0.738
F 0.220 0.335 0.995
F 0.218 0.268 0.410
F 0.904 0.169 0.791
F 0.702 0.269 0.491
F 0.552 0.965 0.711
F 0.907 0.545 0.363
F 0.488 0.072 0.946
F 0.247 0.838 0.647
F 0.007 0.485 0.592
F 0.632 0.883 0.920
F 0.786 0.579 0.556
F 0.272 0.362 0.716
F 0.000 0.180 0.071
F 0.518 0.414 0.646
F 0.112 0.063 0.749
F 0.773 0.692 0.952
F 0.536 0.680 0.458
F 0.942 0.746 0.237
F 0.587 0.835 0.184
F 0.785 0.861 0.443
F 0.560 0.573 0.195
F 0.222 0.102 0.028
F 0.897 0.909 0.812
F 0.392 0.664 0.652
F 0.326 0.783 0.889
F 0.831 0.249 0.295
F 0.599 0.329 0.263
F 0.385 0.111 0.460
F 0.121 0.052 0.489
F 0.000 0.504 0.099
F 0.833 0.459 0.822
K has 7 to 9 F at 2.51–3.05 Å (uncounted ones from 3.05); Ca has 6 or 7 F at 2.18–2.54 Å; Ge has 6 F at 1.76–1.86 Å.
By those neighbours, the K polyhedra share corners and edges with one another and form chains; the Ca polyhedra share corners with one another and form isolated groups; no two Ge share an anion. All the bonds between cations and anions together form a three-dimensional network.
Volume 14.35 Å³/atom. Energy +21.6 meV/atom above DFT's lowest, where the learned potential had +16.8 above its own lowest of these.
On the final k-mesh, 3×3×3, the largest force is 0.031 eV/Å.
The gap is 6.95 eV, and the smallest direct one 6.95 eV.
The valence top lies at k = (-0.333, 0.000, 0.333) in the calculated cell's axes, and is 100% F p. Its inverse masses along x, y and z are 0.03, 0.00 and 0.01 per electron mass.
The conduction bottom lies at k = (0.000, 0.000, 0.000) in the calculated cell's axes, and is 37% Ge s, 20% F p, 18% F s, 12% Ca s and 12% K s. Its inverse masses along x, y and z are 1.49, 1.47 and 1.47 per electron mass.
The relaxation and the bands in r²SCAN+rVV10 took 7110 s on 16 CPU cores (AMD EPYC).
In our DFT code, on that code's own k-mesh, r²SCAN without rVV10 gives a gap of 7.04 eV and the hybrid with 49.8% exact exchange 12.71 eV. That share is 1/ε∞, with ε∞ = 2.01 from r²SCAN's linear response for F1-1, since this one's own ε∞ wasn't calculated. Adding the shift gives 12.62 eV.
